# The electronic structure of Na8Li7Ga7Cu8Br30, state by state

The nominal charges in Na8Li7Ga7Cu8Br30 are Na +1, Li +1, Ga +1, Cu +1 and Br -1. A search with a learned interatomic potential found its low states, of which a few were chosen to stand for the rest. The states were relaxed in DFT (VASP 6.6.1, r²SCAN+rVV10, PAW, a cutoff of 600 eV, no spin-orbit coupling and no U), keeping their symmetry. They were picked by the potential's energies, as the lowest states of the close polymorphs and of some unlike ones, with samples of the orderings, so some low states are left out. The relaxations used a coarser k-mesh than the final energies and bands. A structure is given by its space group, its conventional cell in Å and degrees, and one atom of each site, with its Wyckoff position and fractional coordinates. Wave vectors and meshes refer to the primitive cell that was calculated, which isn't always the one printed. An atom's neighbours are those within 1.2 times the distance of its nearest, with each distance scaled by the two atoms' covalent radii, and any within the sum of those radii.

F1-1, one ordering of polymorph F1, has 60 atoms in the cell that was calculated.
Its relaxation, from the learned potential's structure, with the volume in Å³/atom, the pressure in GPa, the largest force in eV/Å and the energy in meV/atom above the last step's:
24.851 -0.31 0.362 +2.08
24.357 +0.10 0.355 +2.06
24.453 +0.04 0.197 +0.60
24.506 -0.08 0.070 +0.19
24.437 +0.11 0.063 +0.11
24.497 +0.07 0.047 +0.03
24.578 -0.13 0.022 0.00
24.528 +0.02 0.019 0.00
Relaxed:
P1; a 10.736, b 12.590, c 13.314, α 112.2, β 96.9, γ 112.0
Na 0.443 0.448 0.968
Na 0.354 0.408 0.257
Na 0.779 0.372 0.902
Na 0.541 0.010 0.842
Na 0.107 0.037 0.199
Na 0.251 0.396 0.535
Na 0.995 0.012 0.482
Na 0.431 0.947 0.132
Li 0.821 0.173 0.304
Li 0.647 0.753 0.244
Li 0.605 0.294 0.141
Li 0.174 0.541 0.081
Li 0.956 0.218 0.058
Li 0.493 0.247 0.392
Li 0.061 0.494 0.350
Ga 0.709 0.868 0.006
Ga 0.202 0.076 0.876
Ga 0.904 0.499 0.606
Ga 0.662 0.075 0.574
Ga 0.061 0.701 0.899
Ga 0.306 0.884 0.390
Ga 0.664 0.563 0.780
Cu 0.503 0.750 0.505
Cu 0.841 0.551 0.271
Cu 0.679 0.661 0.657
Cu 0.471 0.725 0.929
Cu 0.940 0.224 0.709
Cu 0.889 0.679 0.759
Cu 0.349 0.153 0.632
Cu 0.103 0.774 0.572
Br 0.079 0.283 0.290
Br 0.831 0.939 0.228
Br 0.610 0.530 0.210
Br 0.153 0.601 0.573
Br 0.961 0.260 0.550
Br 0.708 0.862 0.457
Br 0.320 0.819 0.890
Br 0.061 0.487 0.870
Br 0.829 0.148 0.826
Br 0.379 0.171 0.178
Br 0.136 0.798 0.115
Br 0.941 0.448 0.130
Br 0.512 0.473 0.478
Br 0.257 0.136 0.441
Br 0.019 0.770 0.387
Br 0.554 0.788 0.693
Br 0.405 0.512 0.778
Br 0.164 0.175 0.722
Br 0.698 0.110 0.088
Br 0.428 0.696 0.100
Br 0.201 0.328 0.032
Br 0.800 0.408 0.366
Br 0.596 0.091 0.363
Br 0.306 0.634 0.340
Br 0.930 0.810 0.662
Br 0.595 0.318 0.684
Br 0.341 0.959 0.636
Br 0.944 0.977 0.980
Br 0.736 0.600 0.981
Br 0.512 0.238 0.934
Na has 6 Br at 2.81–3.22 Å; Li has 4 to 6 Br at 2.51–3.01 Å; Ga has 3 or 5 Br at 2.51–3.39 Å (uncounted ones from 3.39); Cu has 1 to 4 Br at 2.33–2.71 Å; Ga–Cu contacts of 2.31–2.38 Å; Cu–Cu contacts of 2.37 Å.
By those neighbours, the Na polyhedra share corners and edges with one another and form sheets; the Li polyhedra share corners and edges with one another and form sheets; the Ga polyhedra share corners with one another and form isolated groups; the Cu polyhedra share corners with one another and form isolated groups. All the bonds between cations and anions together form a three-dimensional network.

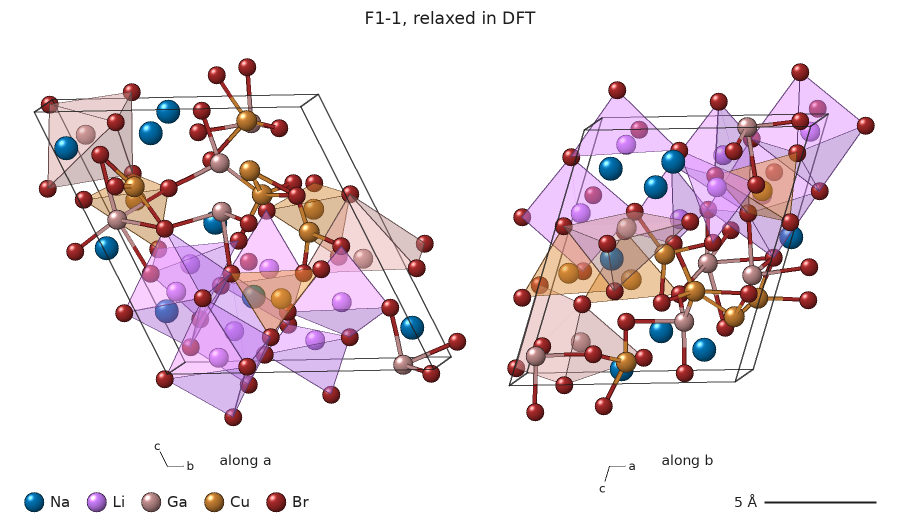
F1-1, relaxed in DFT, seen along a (left) and along b (right), with its conventional cell outlined. Polyhedra are drawn round Li, Ga and Cu where four to nine neighbours enclose it, and the bonds of Na are left out.

Volume 24.53 Å³/atom. Energy +3.1 meV/atom above DFT's lowest, where the learned potential had 0.0 above its own lowest of these.
On the final k-mesh, 3×3×2, the largest force is 0.024 eV/Å.
The gap is 1.93 eV, and the smallest direct one 1.96 eV.
The valence top lies at k = (-0.333, 0.333, 0.000) in the calculated cell's axes, and is 77% Cu d and 19% Br p. Its inverse masses along x, y and z are 0.10, 0.16 and 0.15 per electron mass.
The conduction bottom lies at k = (0.000, 0.333, 0.500) in the calculated cell's axes, and is 24% Br p, 22% Ga p, 17% Ga s, 14% Cu d and 8% Cu s. Its inverse masses along x, y and z are 0.42, 0.33 and 0.32 per electron mass.
The relaxation and the bands in r²SCAN+rVV10 took 16948 s on 16 CPU cores (Intel(R) Xeon(R) Processor).
In our DFT code, on that code's own k-mesh, r²SCAN without rVV10 gives a gap of 1.94 eV and the hybrid with 22.9% exact exchange 3.63 eV. That share is 1/ε∞, with ε∞ = 4.36 from r²SCAN's linear response for S4, since this one's own ε∞ wasn't calculated. Adding the shift gives 3.62 eV.
The density of states per eV and atom, smeared by 0.1 eV, against the energy in eV from the valence top. An orbital's share counts only what lies in the atoms' spheres. Energies with no states are left out. Columns: total, Cu d, Ga s, Ga p, Br p, Br d.
-7.2: 0.08 0.00 0.03 0.00 0.01 0.00
-7.0: 0.08 0.00 0.02 0.00 0.01 0.00
-6.8: 0.02 0.00 0.01 0.00 0.00 0.00
-6.6: 0.16 0.00 0.05 0.00 0.03 0.00
-6.4: 0.15 0.00 0.04 0.00 0.03 0.00
-6.2: 0.14 0.00 0.04 0.00 0.03 0.00
-6.0: 0.21 0.00 0.06 0.00 0.04 0.00
-5.8: 0.16 0.00 0.04 0.00 0.04 0.00
-5.6: 0.16 0.00 0.04 0.00 0.04 0.00
-5.4: 0.10 0.00 0.01 0.00 0.03 0.00
-5.2: 0.29 0.01 0.01 0.00 0.11 0.00
-5.0: 0.44 0.01 0.01 0.00 0.18 0.00
-4.8: 0.33 0.01 0.00 0.00 0.14 0.00
-4.6: 0.44 0.01 0.00 0.00 0.19 0.00
-4.4: 0.90 0.03 0.00 0.01 0.41 0.00
-4.2: 1.02 0.05 0.00 0.01 0.47 0.00
-4.0: 1.02 0.07 0.00 0.01 0.47 0.00
-3.8: 1.03 0.08 0.01 0.01 0.48 0.00
-3.6: 1.16 0.11 0.01 0.01 0.56 0.00
-3.4: 1.11 0.11 0.01 0.01 0.54 0.00
-3.2: 1.12 0.11 0.01 0.01 0.55 0.00
-3.0: 1.16 0.11 0.01 0.01 0.58 0.00
-2.8: 1.31 0.14 0.01 0.01 0.67 0.00
-2.6: 1.30 0.12 0.01 0.00 0.69 0.00
-2.4: 1.15 0.15 0.01 0.00 0.60 0.00
-2.2: 0.76 0.15 0.01 0.00 0.36 0.00
-2.0: 0.24 0.12 0.01 0.00 0.06 0.00
-1.8: 0.29 0.14 0.02 0.00 0.07 0.00
-1.6: 0.43 0.20 0.05 0.00 0.09 0.00
-1.4: 0.73 0.52 0.03 0.00 0.08 0.00
-1.2: 0.79 0.59 0.02 0.00 0.08 0.00
-1.0: 0.76 0.59 0.01 0.00 0.06 0.00
-0.8: 1.24 0.96 0.02 0.00 0.11 0.00
-0.6: 0.97 0.70 0.03 0.00 0.11 0.00
-0.4: 0.81 0.56 0.02 0.00 0.11 0.00
-0.2: 0.54 0.37 0.02 0.00 0.08 0.00
0.0: 0.25 0.17 0.00 0.00 0.04 0.00
0.2: 0.01 0.01 0.00 0.00 0.00 0.00
1.8: 0.03 0.00 0.00 0.00 0.00 0.00
2.0: 0.14 0.01 0.01 0.02 0.02 0.00
2.2: 0.13 0.01 0.01 0.01 0.02 0.00
2.4: 0.05 0.00 0.01 0.00 0.01 0.00
2.6: 0.21 0.01 0.02 0.02 0.02 0.00
2.8: 0.30 0.01 0.03 0.03 0.03 0.01
3.0: 0.18 0.01 0.01 0.02 0.02 0.00
3.2: 0.27 0.01 0.01 0.03 0.02 0.01
3.4: 0.36 0.01 0.01 0.04 0.03 0.01
3.6: 0.47 0.01 0.01 0.06 0.04 0.01
3.8: 0.36 0.01 0.01 0.05 0.04 0.01
4.0: 0.26 0.00 0.01 0.03 0.03 0.01
4.2: 0.28 0.00 0.01 0.03 0.03 0.01
4.4: 0.30 0.00 0.01 0.02 0.03 0.01
4.6: 0.33 0.01 0.01 0.02 0.03 0.02
4.8: 0.29 0.01 0.00 0.02 0.03 0.01
5.0: 0.29 0.00 0.00 0.01 0.02 0.02
5.2: 0.46 0.01 0.00 0.02 0.03 0.03
5.4: 0.52 0.01 0.01 0.02 0.04 0.03
5.6: 0.49 0.01 0.00 0.01 0.04 0.03
5.8: 0.53 0.01 0.00 0.01 0.04 0.04
6.0: 0.58 0.01 0.01 0.02 0.04 0.04
6.2: 0.60 0.01 0.01 0.01 0.05 0.04
6.4: 0.62 0.01 0.01 0.01 0.05 0.05
6.6: 0.60 0.01 0.01 0.01 0.05 0.05
6.8: 0.62 0.01 0.01 0.01 0.05 0.05
7.0: 0.65 0.01 0.01 0.01 0.05 0.06

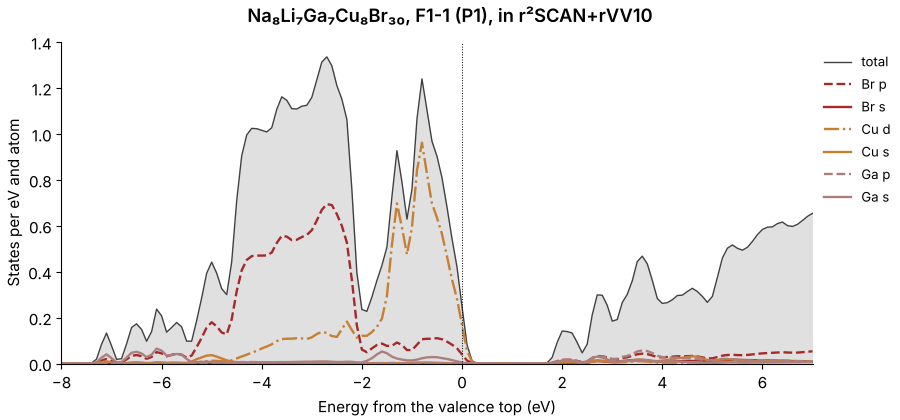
Density of states of F1-1, smeared by 0.1 eV. The gap on the k-mesh is 1.93 eV. The valence top has most weight on Cu d, and the conduction bottom on Br p. No bands along a path were calculated for this cell of 60 atoms.

F1-10, an ordered state, has 60 atoms in the cell that was calculated.
Its relaxation, from the learned potential's structure, with the volume in Å³/atom, the pressure in GPa, the largest force in eV/Å and the energy in meV/atom above the last step's:
24.539 -0.31 0.372 +3.90
24.051 +0.18 0.368 +3.86
24.121 +0.12 0.254 +2.54
24.165 +0.15 0.175 +1.80
24.340 -0.02 0.073 +1.47
24.375 -0.06 0.082 +1.47
24.329 -0.01 0.048 +1.35
24.285 +0.08 0.080 +1.35
24.330 +0.09 0.045 +1.29
24.402 -0.15 0.093 +1.27
24.383 -0.01 0.101 +1.15
24.390 +0.04 0.124 +1.16
24.383 -0.06 0.100 +1.15
24.874 -0.40 0.134 +1.68
24.449 -0.06 0.070 +0.83
24.521 -0.11 0.139 +0.64
24.500 -0.01 0.195 +0.47
24.406 +0.07 0.120 +0.25
24.450 -0.04 0.053 +0.07
24.393 -0.14 0.053 0.00
24.141 +0.35 0.066 +0.50
24.320 +0.23 0.023 +0.01
24.375 +0.21 0.020 -0.03
24.586 +0.02 0.034 0.00
Relaxed:
P1; a 10.674, b 12.591, c 13.480, α 113.0, β 96.6, γ 111.8
Na 0.438 0.436 0.964
Na 0.351 0.409 0.251
Na 0.779 0.367 0.905
Na 0.111 0.044 0.199
Na 0.759 0.631 0.428
Na 0.252 0.399 0.535
Na 0.002 0.010 0.473
Na 0.429 0.947 0.128
Li 0.820 0.166 0.304
Li 0.645 0.743 0.233
Li 0.632 0.309 0.136
Li 0.160 0.521 0.071
Li 0.956 0.222 0.074
Li 0.515 0.258 0.387
Li 0.049 0.503 0.344
Ga 0.703 0.876 0.005
Ga 0.225 0.075 0.888
Ga 0.911 0.493 0.610
Ga 0.678 0.091 0.570
Ga 0.065 0.702 0.897
Ga 0.290 0.871 0.367
Ga 0.665 0.565 0.786
Cu 0.511 0.771 0.520
Cu 0.584 0.995 0.694
Cu 0.678 0.670 0.673
Cu 0.468 0.720 0.934
Cu 0.966 0.233 0.715
Cu 0.887 0.671 0.757
Cu 0.351 0.164 0.628
Cu 0.112 0.775 0.565
Br 0.082 0.289 0.295
Br 0.835 0.938 0.230
Br 0.606 0.522 0.202
Br 0.154 0.603 0.573
Br 0.964 0.261 0.550
Br 0.710 0.854 0.453
Br 0.316 0.812 0.889
Br 0.057 0.479 0.868
Br 0.827 0.139 0.814
Br 0.387 0.176 0.178
Br 0.131 0.799 0.112
Br 0.935 0.438 0.131
Br 0.517 0.486 0.481
Br 0.266 0.145 0.439
Br 0.016 0.762 0.385
Br 0.548 0.794 0.705
Br 0.402 0.507 0.777
Br 0.163 0.163 0.718
Br 0.699 0.108 0.096
Br 0.419 0.688 0.099
Br 0.193 0.316 0.026
Br 0.793 0.398 0.376
Br 0.589 0.079 0.361
Br 0.313 0.642 0.351
Br 0.933 0.805 0.664
Br 0.601 0.319 0.684
Br 0.351 0.966 0.629
Br 0.940 0.977 0.980
Br 0.731 0.594 0.979
Br 0.512 0.225 0.926
Na has 6 Br at 2.78–3.14 Å; Li has 4 to 6 Br at 2.51–3.06 Å; Ga has 3 to 6 Br at 2.46–3.33 Å (uncounted ones from 3.41); Cu has 1 to 4 Br at 2.36–2.66 Å; Cu–Cu contacts of 2.38 Å; Ga–Cu contacts of 2.32–2.41 Å.
By those neighbours, the Na polyhedra share corners and edges with one another and form a three-dimensional network; the Li polyhedra share corners and edges with one another and form sheets; the Ga polyhedra share corners with one another and form isolated groups; the Cu polyhedra share corners with one another and form isolated groups and chains. All the bonds between cations and anions together form a three-dimensional network.

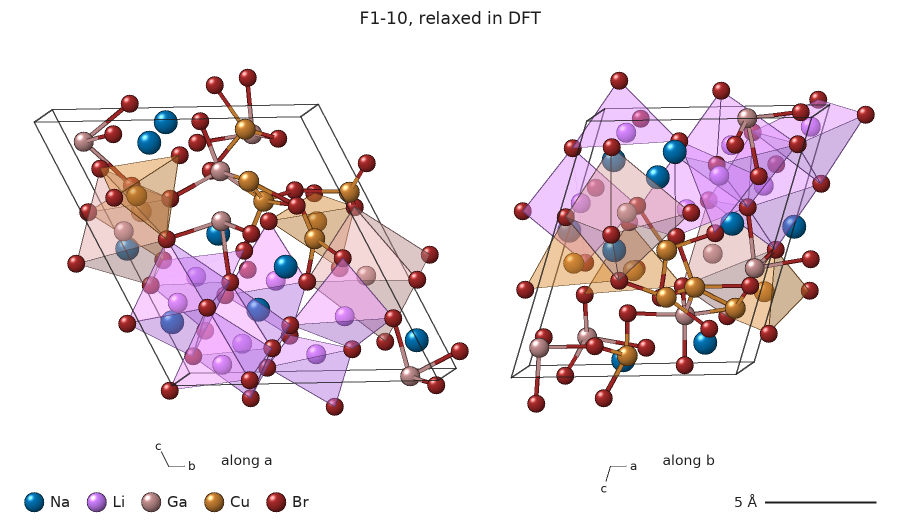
F1-10, relaxed in DFT, seen along a (left) and along b (right), with its conventional cell outlined. Polyhedra are drawn round Li, Ga and Cu where four to nine neighbours enclose it, and the bonds of Na are left out.

Volume 24.59 Å³/atom. Energy +1.4 meV/atom above DFT's lowest, where the learned potential had +0.6 above its own lowest of these.
On the final k-mesh, 3×3×2, the largest force is 0.030 eV/Å.
The gap is 1.91 eV, and the smallest direct one 1.92 eV.
The valence top lies at k = (-0.333, 0.333, 0.000) in the calculated cell's axes, and is 75% Cu d and 20% Br p. Its inverse masses along x, y and z are 0.07, 0.27 and 0.02 per electron mass.
The conduction bottom lies at k = (0.000, 0.333, 0.500) in the calculated cell's axes, and is 25% Br p, 18% Cu d, 17% Ga p, 11% Cu s and 10% Ga s. Its inverse masses along x, y and z are 0.55, 0.53 and 0.43 per electron mass.
The relaxation and the bands in r²SCAN+rVV10 took 32562 s on 16 CPU cores (AMD EPYC), not counting earlier runs of it.
In our DFT code, on that code's own k-mesh, r²SCAN without rVV10 gives a gap of 1.91 eV and the hybrid with 22.9% exact exchange 3.50 eV. That share is 1/ε∞, with ε∞ = 4.36 from r²SCAN's linear response for S4, since this one's own ε∞ wasn't calculated. Adding the shift gives 3.50 eV.
The density of states per eV and atom, smeared by 0.1 eV, against the energy in eV from the valence top. An orbital's share counts only what lies in the atoms' spheres. Energies with no states are left out. Columns: total, Cu d, Ga s, Br p, Br d.
-7.2: 0.07 0.00 0.02 0.01 0.00
-7.0: 0.09 0.00 0.03 0.01 0.00
-6.8: 0.01 0.00 0.00 0.00 0.00
-6.6: 0.13 0.00 0.04 0.03 0.00
-6.4: 0.19 0.00 0.05 0.04 0.00
-6.2: 0.20 0.00 0.06 0.04 0.00
-6.0: 0.14 0.00 0.04 0.03 0.00
-5.8: 0.13 0.00 0.03 0.03 0.00
-5.6: 0.19 0.01 0.03 0.06 0.00
-5.4: 0.26 0.01 0.03 0.08 0.00
-5.2: 0.22 0.01 0.01 0.08 0.00
-5.0: 0.31 0.01 0.00 0.13 0.00
-4.8: 0.29 0.01 0.00 0.12 0.00
-4.6: 0.37 0.02 0.00 0.16 0.00
-4.4: 0.74 0.03 0.00 0.33 0.00
-4.2: 1.02 0.05 0.00 0.46 0.00
-4.0: 1.04 0.06 0.00 0.47 0.00
-3.8: 0.98 0.07 0.01 0.46 0.00
-3.6: 1.03 0.09 0.01 0.49 0.00
-3.4: 1.06 0.09 0.01 0.51 0.00
-3.2: 1.09 0.10 0.01 0.53 0.00
-3.0: 1.07 0.10 0.01 0.53 0.00
-2.8: 1.16 0.12 0.01 0.58 0.00
-2.6: 1.24 0.13 0.01 0.64 0.00
-2.4: 1.24 0.15 0.01 0.64 0.00
-2.2: 1.11 0.18 0.01 0.55 0.00
-2.0: 0.77 0.22 0.01 0.32 0.00
-1.8: 0.38 0.21 0.01 0.09 0.00
-1.6: 0.62 0.43 0.03 0.07 0.00
-1.4: 0.72 0.48 0.04 0.09 0.00
-1.2: 0.96 0.74 0.02 0.08 0.00
-1.0: 0.79 0.61 0.01 0.07 0.00
-0.8: 0.91 0.69 0.02 0.09 0.00
-0.6: 0.92 0.66 0.03 0.11 0.00
-0.4: 0.70 0.47 0.03 0.10 0.00
-0.2: 0.50 0.30 0.03 0.08 0.00
0.0: 0.20 0.12 0.01 0.03 0.00
0.2: 0.01 0.01 0.00 0.00 0.00
1.8: 0.03 0.00 0.00 0.00 0.00
2.0: 0.13 0.01 0.01 0.02 0.00
2.2: 0.13 0.01 0.02 0.02 0.00
2.4: 0.06 0.00 0.01 0.01 0.00
2.6: 0.17 0.01 0.02 0.02 0.00
2.8: 0.28 0.01 0.02 0.03 0.01
3.0: 0.27 0.01 0.02 0.03 0.01
3.2: 0.23 0.01 0.01 0.02 0.01
3.4: 0.34 0.01 0.01 0.03 0.01
3.6: 0.38 0.01 0.01 0.04 0.01
3.8: 0.39 0.01 0.01 0.04 0.01
4.0: 0.35 0.01 0.01 0.03 0.01
4.2: 0.24 0.00 0.01 0.02 0.01
4.4: 0.24 0.00 0.01 0.02 0.01
4.6: 0.30 0.01 0.01 0.03 0.01
4.8: 0.34 0.01 0.01 0.03 0.02
5.0: 0.28 0.01 0.00 0.02 0.01
5.2: 0.40 0.01 0.00 0.03 0.02
5.4: 0.46 0.01 0.00 0.04 0.03
5.6: 0.52 0.01 0.00 0.04 0.03
5.8: 0.52 0.01 0.00 0.04 0.03
6.0: 0.52 0.01 0.00 0.04 0.03
6.2: 0.58 0.01 0.00 0.05 0.04
6.4: 0.60 0.01 0.00 0.05 0.04
6.6: 0.59 0.01 0.01 0.05 0.05
6.8: 0.66 0.01 0.01 0.05 0.05
7.0: 0.66 0.01 0.01 0.05 0.06

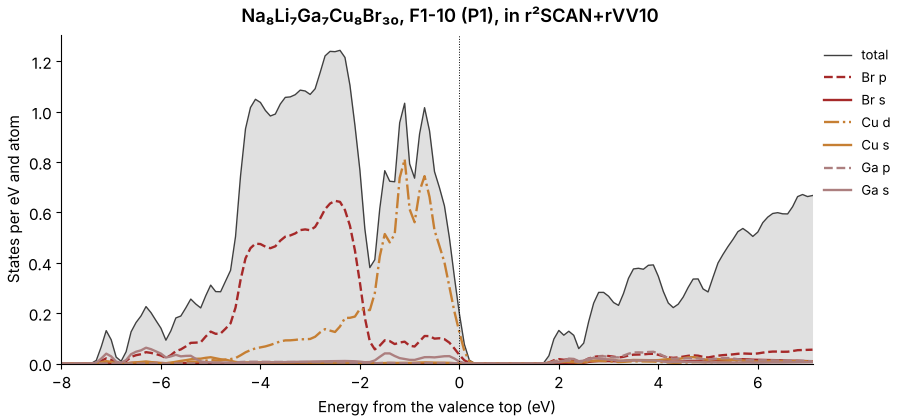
Density of states of F1-10, smeared by 0.1 eV. The gap on the k-mesh is 1.91 eV. The valence top has most weight on Cu d, and the conduction bottom on Br p. No bands along a path were calculated for this cell of 60 atoms.

F1-1034, an ordering of polymorph F1, has 60 atoms in the cell that was calculated.
Relaxed:
P1; a 10.767, b 12.497, c 13.581, α 113.7, β 97.8, γ 109.4
Na 0.452 0.423 0.963
Na 0.345 0.402 0.246
Na 0.086 0.049 0.194
Na 0.242 0.393 0.540
Na 0.982 0.010 0.459
Na 0.042 0.265 0.770
Na 0.276 0.879 0.349
Na 0.144 0.844 0.608
Li 0.804 0.186 0.318
Li 0.512 0.732 0.512
Li 0.843 0.532 0.294
Li 0.390 0.939 0.134
Li 0.188 0.544 0.100
Li 0.920 0.223 0.055
Li 0.512 0.267 0.419
Ga 0.688 0.890 0.004
Ga 0.214 0.063 0.913
Ga 0.713 0.724 0.224
Ga 0.915 0.498 0.618
Ga 0.684 0.089 0.565
Ga 0.060 0.721 0.908
Ga 0.660 0.557 0.777
Cu 0.857 0.417 0.942
Cu 0.575 0.031 0.760
Cu 0.514 0.212 0.075
Cu 0.672 0.679 0.680
Cu 0.470 0.722 0.945
Cu 0.881 0.671 0.758
Cu 0.166 0.532 0.396
Cu 0.359 0.154 0.609
Br 0.075 0.302 0.289
Br 0.835 0.975 0.240
Br 0.593 0.450 0.182
Br 0.158 0.610 0.583
Br 0.967 0.275 0.556
Br 0.702 0.854 0.453
Br 0.317 0.826 0.915
Br 0.074 0.514 0.898
Br 0.810 0.188 0.843
Br 0.355 0.152 0.173
Br 0.129 0.817 0.127
Br 0.951 0.459 0.137
Br 0.493 0.502 0.488
Br 0.247 0.136 0.425
Br 0.010 0.769 0.382
Br 0.550 0.817 0.728
Br 0.400 0.506 0.786
Br 0.168 0.107 0.682
Br 0.687 0.127 0.103
Br 0.437 0.687 0.105
Br 0.195 0.312 0.007
Br 0.774 0.398 0.404
Br 0.546 0.051 0.343
Br 0.316 0.644 0.325
Br 0.894 0.797 0.662
Br 0.586 0.315 0.647
Br 0.408 0.960 0.579
Br 0.919 0.990 0.979
Br 0.728 0.544 0.957
Br 0.472 0.166 0.883
Na has 5 or 6 Br at 2.73–3.16 Å; Li has 4 to 6 Br at 2.54–3.07 Å; Ga has 3 to 5 Br at 2.53–3.35 Å (uncounted ones from 3.37); Cu has 1 to 4 Br at 2.34–2.57 Å; Ga–Cu contacts of 2.32–2.37 Å; Cu–Cu contacts of 2.41 Å.
By those neighbours, the Na polyhedra share corners and edges with one another and form sheets; the Li polyhedra share corners and edges with one another and form chains; the Ga polyhedra share corners with one another and form isolated groups; the Cu polyhedra share corners with one another and form isolated groups. All the bonds between cations and anions together form a three-dimensional network.
Volume 25.00 Å³/atom. Energy +17.4 meV/atom above DFT's lowest, where the learned potential had +16.0 above its own lowest of these.
On the final k-mesh, 3×3×2, the largest force is 0.024 eV/Å.
The gap is 2.07 eV, and the smallest direct one 2.08 eV.
The valence top lies at k = (0.333, 0.000, 0.000) in the calculated cell's axes, and is 78% Cu d and 18% Br p. Its inverse masses along x, y and z are 0.08, 0.13 and 0.05 per electron mass.
The conduction bottom lies at k = (0.000, 0.333, 0.000) in the calculated cell's axes, and is 31% Ga s, 21% Br p, 13% Ga p, 13% Cu s and 8% Cu d. Its inverse masses along x, y and z are 0.27, 0.14 and 0.24 per electron mass.
The relaxation and the bands in r²SCAN+rVV10 took 28364 s on 16 CPU cores (AMD EPYC), not counting earlier runs of it.
In our DFT code, on that code's own k-mesh, r²SCAN without rVV10 gives a gap of 2.08 eV and the hybrid with 22.9% exact exchange 3.86 eV. That share is 1/ε∞, with ε∞ = 4.36 from r²SCAN's linear response for S4, since this one's own ε∞ wasn't calculated. Adding the shift gives 3.84 eV.

F1-18, an ordered state, has 60 atoms in the cell that was calculated.
Its relaxation, from the learned potential's structure, with the volume in Å³/atom, the pressure in GPa, the largest force in eV/Å and the energy in meV/atom above the last step's:
24.762 -0.39 0.376 +2.02
24.270 +0.16 0.378 +1.83
24.341 +0.06 0.260 +0.65
24.496 +0.05 0.070 +0.13
24.509 0.00 0.114 +0.08
24.525 -0.10 0.055 +0.05
24.490 -0.01 0.028 0.00
Relaxed:
P1; a 10.649, b 12.722, c 13.419, α 113.5, β 96.0, γ 112.4
Na 0.434 0.438 0.965
Na 0.347 0.401 0.253
Na 0.780 0.371 0.898
Na 0.543 0.006 0.841
Na 0.115 0.046 0.198
Na 0.763 0.629 0.424
Na 0.251 0.400 0.537
Na 0.002 0.012 0.472
Li 0.824 0.168 0.293
Li 0.645 0.749 0.238
Li 0.649 0.326 0.147
Li 0.398 0.953 0.129
Li 0.166 0.528 0.077
Li 0.523 0.249 0.374
Li 0.048 0.489 0.344
Ga 0.714 0.869 0.007
Ga 0.209 0.075 0.878
Ga 0.900 0.506 0.627
Ga 0.666 0.083 0.560
Ga 0.070 0.702 0.903
Ga 0.307 0.883 0.386
Ga 0.664 0.565 0.788
Cu 0.494 0.749 0.506
Cu 0.682 0.658 0.665
Cu 0.475 0.723 0.938
Cu 0.964 0.225 0.708
Cu 0.897 0.708 0.790
Cu 0.929 0.245 0.020
Cu 0.352 0.145 0.619
Cu 0.118 0.773 0.557
Br 0.089 0.288 0.303
Br 0.840 0.937 0.226
Br 0.599 0.524 0.203
Br 0.148 0.605 0.580
Br 0.952 0.247 0.542
Br 0.708 0.857 0.456
Br 0.335 0.830 0.909
Br 0.063 0.484 0.866
Br 0.820 0.140 0.806
Br 0.387 0.167 0.166
Br 0.144 0.804 0.120
Br 0.934 0.454 0.129
Br 0.521 0.473 0.478
Br 0.272 0.140 0.438
Br 0.020 0.769 0.383
Br 0.553 0.782 0.691
Br 0.401 0.509 0.779
Br 0.171 0.170 0.720
Br 0.737 0.111 0.070
Br 0.420 0.684 0.098
Br 0.180 0.307 0.026
Br 0.789 0.390 0.358
Br 0.580 0.059 0.322
Br 0.300 0.629 0.339
Br 0.933 0.800 0.659
Br 0.602 0.321 0.685
Br 0.355 0.963 0.636
Br 0.947 0.941 0.964
Br 0.734 0.594 0.982
Br 0.517 0.236 0.934
Na has 6 or 7 Br at 2.76–3.48 Å; Li has 4 to 6 Br at 2.51–3.06 Å; Ga has 2 to 6 Br at 2.47–3.41 Å (uncounted ones from 3.32); Cu has 2 to 4 Br at 2.33–2.79 Å; Ga–Cu contacts of 2.30–2.36 Å; Cu–Cu contacts of 2.38 Å.
By those neighbours, the Na polyhedra share corners and edges with one another and form sheets; the Li polyhedra share corners and edges with one another and form sheets; the Ga polyhedra share corners with one another and form isolated groups; the Cu polyhedra share corners with one another and form isolated groups. All the bonds between cations and anions together form a three-dimensional network.

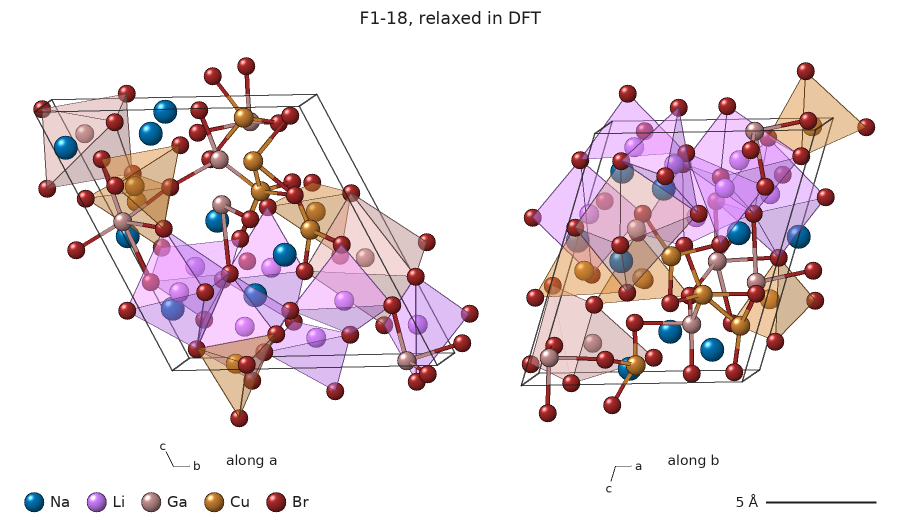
F1-18, relaxed in DFT, seen along a (left) and along b (right), with its conventional cell outlined. Polyhedra are drawn round Li, Ga and Cu where four to nine neighbours enclose it, and the bonds of Na are left out.

Volume 24.49 Å³/atom. Energy +4.9 meV/atom above DFT's lowest, where the learned potential had +0.9 above its own lowest of these.
On the final k-mesh, 3×3×2, the largest force is 0.031 eV/Å.
The gap is 1.95 eV, and direct.
The valence top lies at k = (0.000, 0.333, 0.500) in the calculated cell's axes, and is 79% Cu d and 17% Br p. Its inverse masses along x, y and z are 0.07, 0.13 and 0.19 per electron mass.
The conduction bottom lies at k = (0.000, 0.333, 0.500) in the calculated cell's axes, and is 28% Ga s, 23% Br p, 18% Ga p, 10% Cu d and 7% Cu s. Its inverse masses along x, y and z are 0.38, 0.19 and 0.46 per electron mass.
The relaxation and the bands in r²SCAN+rVV10 took 25497 s on 16 CPU cores (AMD EPYC).
In our DFT code, on that code's own k-mesh, r²SCAN without rVV10 gives a gap of 1.97 eV and the hybrid with 22.9% exact exchange 3.70 eV. That share is 1/ε∞, with ε∞ = 4.36 from r²SCAN's linear response for S4, since this one's own ε∞ wasn't calculated. Adding the shift gives 3.68 eV.
The density of states per eV and atom, smeared by 0.1 eV, against the energy in eV from the valence top. An orbital's share counts only what lies in the atoms' spheres. Energies with no states are left out. Columns: total, Cu d, Ga s, Br p, Br d.
-7.4: 0.06 0.00 0.02 0.01 0.00
-7.2: 0.10 0.00 0.03 0.02 0.00
-7.0: 0.02 0.00 0.01 0.00 0.00
-6.8: 0.13 0.00 0.04 0.03 0.00
-6.6: 0.08 0.00 0.02 0.02 0.00
-6.4: 0.11 0.00 0.03 0.02 0.00
-6.2: 0.11 0.00 0.03 0.02 0.00
-6.0: 0.14 0.00 0.04 0.03 0.00
-5.8: 0.27 0.00 0.07 0.06 0.00
-5.6: 0.14 0.00 0.03 0.03 0.00
-5.4: 0.16 0.01 0.01 0.06 0.00
-5.2: 0.26 0.01 0.01 0.10 0.00
-5.0: 0.41 0.01 0.00 0.17 0.00
-4.8: 0.39 0.01 0.00 0.16 0.00
-4.6: 0.51 0.02 0.00 0.22 0.00
-4.4: 0.89 0.03 0.00 0.40 0.00
-4.2: 1.08 0.06 0.00 0.49 0.00
-4.0: 1.04 0.07 0.00 0.48 0.00
-3.8: 1.03 0.09 0.01 0.49 0.00
-3.6: 1.05 0.09 0.01 0.51 0.00
-3.4: 1.13 0.11 0.01 0.55 0.00
-3.2: 1.22 0.12 0.01 0.60 0.00
-3.0: 1.19 0.12 0.01 0.60 0.00
-2.8: 1.19 0.12 0.01 0.61 0.00
-2.6: 1.14 0.09 0.01 0.61 0.00
-2.4: 1.12 0.13 0.01 0.58 0.00
-2.2: 0.82 0.16 0.01 0.39 0.00
-2.0: 0.25 0.10 0.01 0.08 0.00
-1.8: 0.35 0.16 0.04 0.08 0.00
-1.6: 0.47 0.25 0.05 0.09 0.00
-1.4: 0.59 0.40 0.03 0.07 0.00
-1.2: 0.89 0.71 0.02 0.07 0.00
-1.0: 0.83 0.65 0.02 0.06 0.00
-0.8: 1.11 0.84 0.02 0.10 0.00
-0.6: 1.03 0.77 0.02 0.11 0.00
-0.4: 0.76 0.53 0.02 0.10 0.00
-0.2: 0.52 0.35 0.01 0.08 0.00
0.0: 0.22 0.16 0.00 0.03 0.00
0.2: 0.01 0.01 0.00 0.00 0.00
1.8: 0.02 0.00 0.00 0.00 0.00
2.0: 0.13 0.01 0.02 0.02 0.00
2.2: 0.10 0.01 0.01 0.01 0.00
2.4: 0.16 0.01 0.02 0.02 0.00
2.6: 0.22 0.01 0.02 0.02 0.00
2.8: 0.29 0.01 0.02 0.03 0.01
3.0: 0.23 0.01 0.01 0.02 0.01
3.2: 0.31 0.01 0.01 0.03 0.01
3.4: 0.34 0.01 0.01 0.03 0.01
3.6: 0.36 0.01 0.01 0.03 0.01
3.8: 0.35 0.01 0.01 0.03 0.01
4.0: 0.28 0.01 0.01 0.03 0.01
4.2: 0.31 0.01 0.01 0.03 0.01
4.4: 0.29 0.00 0.01 0.03 0.01
4.6: 0.31 0.00 0.01 0.03 0.01
4.8: 0.30 0.00 0.00 0.03 0.01
5.0: 0.34 0.00 0.00 0.03 0.02
5.2: 0.45 0.01 0.01 0.03 0.03
5.4: 0.48 0.01 0.01 0.04 0.03
5.6: 0.55 0.01 0.01 0.04 0.03
5.8: 0.56 0.01 0.01 0.04 0.04
6.0: 0.59 0.01 0.01 0.05 0.04
6.2: 0.62 0.01 0.01 0.05 0.04
6.4: 0.60 0.01 0.01 0.05 0.05
6.6: 0.62 0.01 0.01 0.05 0.05
6.8: 0.65 0.01 0.01 0.05 0.05

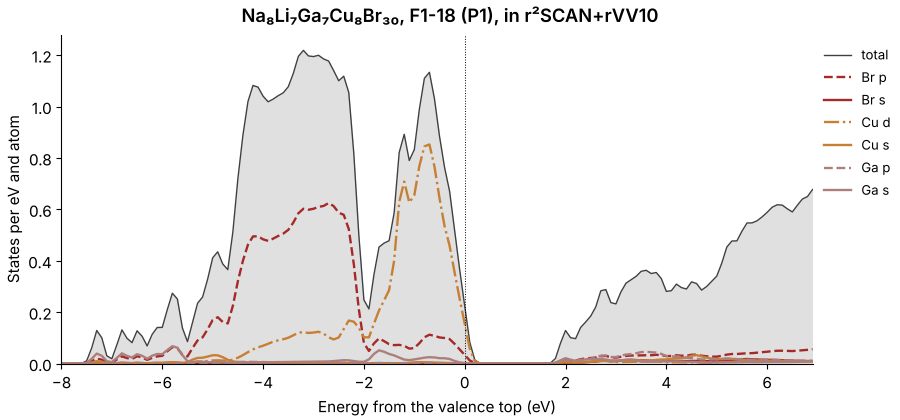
Density of states of F1-18, smeared by 0.1 eV. The gap on the k-mesh is 1.95 eV. The valence top has most weight on Cu d, and the conduction bottom on Ga s. No bands along a path were calculated for this cell of 60 atoms.

F1-258, an ordering of polymorph F1, has 60 atoms in the cell that was calculated.
Its relaxation, from the learned potential's structure, with the volume in Å³/atom, the pressure in GPa, the largest force in eV/Å and the energy in meV/atom above the last step's:
24.866 +0.10 1.359 +36.87
24.371 +0.41 1.367 +35.38
24.259 +0.30 1.029 +22.44
24.238 +0.37 0.849 +14.72
24.369 +0.33 0.555 +8.11
24.561 +0.19 0.360 +4.15
24.656 +0.10 0.266 +2.23
24.791 -0.04 0.313 +0.95
24.892 -0.11 0.357 +1.04
24.945 -0.15 0.183 +1.05
24.803 -0.16 0.214 +0.52
24.600 +0.07 0.224 +0.67
24.760 +0.04 0.323 +0.45
24.725 -0.28 0.361 +0.86
24.589 0.00 0.201 +0.33
24.702 +0.11 0.081 +0.19
24.932 -0.12 0.175 +0.42
24.812 -0.17 0.139 +0.13
24.751 -0.03 0.091 +0.19
24.710 +0.15 0.068 +0.03
24.838 -0.04 0.114 +0.19
24.710 0.00 0.067 +0.04
25.207 -0.34 0.071 +0.63
24.686 +0.01 0.021 0.00
Relaxed:
P1; a 10.808, b 12.473, c 13.236, α 112.1, β 96.2, γ 111.0
Na 0.473 0.469 0.990
Na 0.351 0.414 0.262
Na 0.549 0.012 0.830
Na 0.104 0.038 0.193
Na 0.427 0.949 0.124
Na 0.166 0.566 0.095
Na 0.942 0.209 0.039
Na 0.298 0.884 0.366
Li 0.810 0.159 0.305
Li 0.641 0.771 0.271
Li 0.680 0.113 0.567
Li 0.612 0.297 0.143
Li 0.491 0.244 0.399
Li 0.058 0.492 0.351
Li 0.122 0.790 0.575
Ga 0.714 0.861 0.006
Ga 0.222 0.096 0.903
Ga 0.909 0.488 0.608
Ga 0.072 0.700 0.885
Ga 0.249 0.379 0.543
Ga 0.972 0.993 0.493
Ga 0.676 0.549 0.768
Cu 0.468 0.765 0.519
Cu 0.762 0.355 0.926
Cu 0.831 0.550 0.296
Cu 0.683 0.656 0.650
Cu 0.480 0.725 0.928
Cu 0.010 0.266 0.730
Cu 0.893 0.672 0.748
Cu 0.344 0.154 0.620
Br 0.072 0.279 0.288
Br 0.830 0.930 0.227
Br 0.612 0.541 0.224
Br 0.149 0.594 0.569
Br 0.917 0.249 0.545
Br 0.680 0.887 0.483
Br 0.332 0.822 0.885
Br 0.105 0.499 0.859
Br 0.811 0.185 0.805
Br 0.381 0.177 0.179
Br 0.140 0.801 0.110
Br 0.909 0.439 0.129
Br 0.501 0.469 0.480
Br 0.247 0.113 0.422
Br 0.017 0.759 0.380
Br 0.553 0.780 0.698
Br 0.431 0.512 0.791
Br 0.181 0.183 0.729
Br 0.686 0.098 0.087
Br 0.444 0.710 0.108
Br 0.215 0.334 0.031
Br 0.786 0.393 0.372
Br 0.561 0.062 0.358
Br 0.298 0.639 0.339
Br 0.921 0.806 0.653
Br 0.586 0.300 0.654
Br 0.369 0.962 0.614
Br 0.944 0.963 0.970
Br 0.758 0.559 0.960
Br 0.516 0.240 0.934
Na has 6 Br at 2.79–3.21 Å; Li has 4 to 6 Br at 2.52–2.95 Å; Ga has 3 to 6 Br at 2.54–3.37 Å (uncounted ones from 3.46); Cu has 1 to 4 Br at 2.35–2.57 Å; Ga–Cu contacts of 2.32–2.41 Å; Cu–Cu contacts of 2.39 Å.
By those neighbours, the Na polyhedra share corners and edges with one another and form a three-dimensional network; the Li polyhedra share corners and edges with one another and form chains; the Ga polyhedra share corners and edges with one another and form isolated groups and chains; the Cu polyhedra share corners with one another and form isolated groups. All the bonds between cations and anions together form a three-dimensional network.

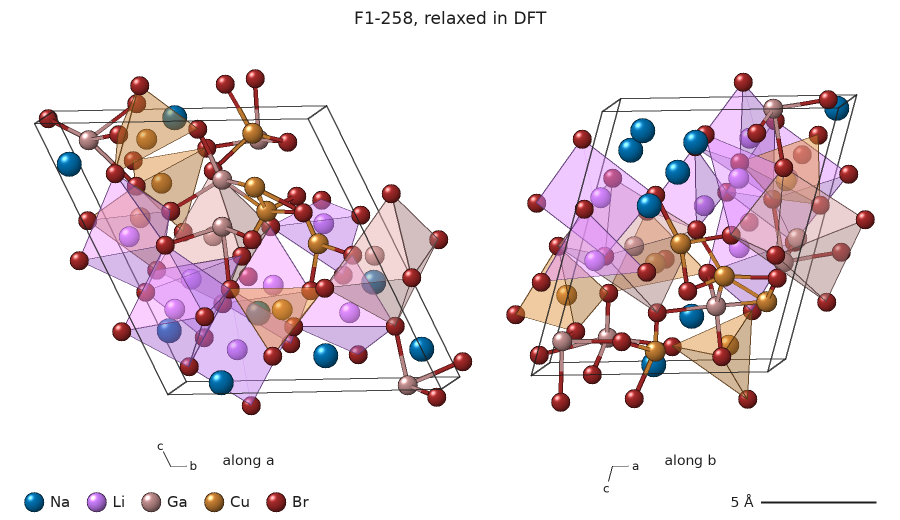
F1-258, relaxed in DFT, seen along a (left) and along b (right), with its conventional cell outlined. Polyhedra are drawn round Li, Ga and Cu where four to nine neighbours enclose it, and the bonds of Na are left out.

Volume 24.69 Å³/atom. Energy +9.0 meV/atom above DFT's lowest, where the learned potential had +4.3 above its own lowest of these.
On the final k-mesh, 3×3×2, the largest force is 0.027 eV/Å.
The gap is 1.93 eV, and the smallest direct one 1.96 eV.
The valence top lies at k = (0.000, 0.000, 0.000) in the calculated cell's axes, and is 73% Cu d, 19% Br p and 4% Ga s. Its inverse masses along x, y and z are 0.30, 0.05 and 0.23 per electron mass.
The conduction bottom lies at k = (0.000, 0.000, 0.500) in the calculated cell's axes, and is 31% Ga s, 20% Br p, 16% Ga p, 12% Cu s and 7% Br s. Its inverse masses along x, y and z are 0.68, 0.57 and 0.12 per electron mass.
The relaxation and the bands in r²SCAN+rVV10 took 14421 s on 60 CPU cores (AMD EPYC), not counting earlier runs of it.
In our DFT code, on that code's own k-mesh, r²SCAN without rVV10 gives a gap of 1.95 eV and the hybrid with 22.9% exact exchange 3.70 eV. That share is 1/ε∞, with ε∞ = 4.36 from r²SCAN's linear response for S4, since this one's own ε∞ wasn't calculated. Adding the shift gives 3.68 eV.
The density of states per eV and atom, smeared by 0.1 eV, against the energy in eV from the valence top. An orbital's share counts only what lies in the atoms' spheres. Energies with no states are left out. Columns: total, Br p, Br d, Ga s, Ga p, Cu d.
-7.4: 0.07 0.01 0.00 0.02 0.00 0.00
-7.2: 0.09 0.01 0.00 0.03 0.00 0.00
-7.0: 0.01 0.00 0.00 0.00 0.00 0.00
-6.8: 0.14 0.03 0.00 0.04 0.00 0.00
-6.6: 0.16 0.04 0.00 0.05 0.00 0.00
-6.4: 0.11 0.03 0.00 0.03 0.00 0.00
-6.2: 0.13 0.03 0.00 0.03 0.00 0.00
-6.0: 0.18 0.04 0.00 0.05 0.00 0.00
-5.8: 0.24 0.06 0.00 0.06 0.00 0.00
-5.6: 0.11 0.04 0.00 0.01 0.00 0.00
-5.4: 0.23 0.09 0.00 0.00 0.00 0.00
-5.2: 0.34 0.14 0.00 0.01 0.00 0.01
-5.0: 0.35 0.14 0.00 0.01 0.00 0.01
-4.8: 0.40 0.17 0.00 0.00 0.00 0.01
-4.6: 0.85 0.38 0.00 0.00 0.01 0.03
-4.4: 1.05 0.48 0.00 0.01 0.01 0.04
-4.2: 0.97 0.45 0.00 0.01 0.01 0.05
-4.0: 1.00 0.47 0.00 0.01 0.01 0.07
-3.8: 1.13 0.54 0.00 0.01 0.01 0.09
-3.6: 1.16 0.57 0.00 0.01 0.01 0.11
-3.4: 1.24 0.61 0.00 0.01 0.01 0.12
-3.2: 1.19 0.61 0.00 0.01 0.01 0.11
-3.0: 1.27 0.66 0.00 0.01 0.01 0.12
-2.8: 1.40 0.74 0.00 0.01 0.01 0.14
-2.6: 1.12 0.59 0.00 0.01 0.00 0.13
-2.4: 0.72 0.33 0.00 0.01 0.00 0.16
-2.2: 0.20 0.09 0.00 0.00 0.00 0.04
-2.0: 0.29 0.07 0.00 0.03 0.00 0.12
-1.8: 0.42 0.10 0.00 0.06 0.00 0.18
-1.6: 0.38 0.06 0.00 0.03 0.00 0.22
-1.4: 0.46 0.05 0.00 0.01 0.00 0.33
-1.2: 0.61 0.05 0.00 0.01 0.00 0.49
-1.0: 1.28 0.09 0.00 0.01 0.00 1.04
-0.8: 1.32 0.12 0.00 0.02 0.00 1.02
-0.6: 1.08 0.12 0.00 0.03 0.00 0.79
-0.4: 0.69 0.09 0.00 0.02 0.00 0.48
-0.2: 0.27 0.04 0.00 0.01 0.00 0.18
0.0: 0.16 0.03 0.00 0.00 0.00 0.10
0.2: 0.01 0.00 0.00 0.00 0.00 0.01
1.8: 0.02 0.00 0.00 0.00 0.00 0.00
2.0: 0.13 0.02 0.00 0.02 0.01 0.00
2.2: 0.10 0.01 0.00 0.01 0.01 0.00
2.4: 0.21 0.02 0.01 0.02 0.02 0.01
2.6: 0.27 0.03 0.01 0.03 0.03 0.01
2.8: 0.25 0.02 0.01 0.01 0.03 0.01
3.0: 0.32 0.03 0.01 0.01 0.04 0.01
3.2: 0.33 0.03 0.01 0.01 0.04 0.01
3.4: 0.34 0.03 0.01 0.01 0.04 0.01
3.6: 0.41 0.04 0.01 0.01 0.05 0.01
3.8: 0.33 0.04 0.01 0.01 0.04 0.01
4.0: 0.29 0.03 0.01 0.01 0.03 0.01
4.2: 0.24 0.03 0.01 0.01 0.02 0.00
4.4: 0.30 0.03 0.01 0.01 0.02 0.01
4.6: 0.33 0.03 0.01 0.00 0.02 0.01
4.8: 0.40 0.03 0.02 0.00 0.02 0.01
5.0: 0.44 0.04 0.02 0.00 0.02 0.01
5.2: 0.47 0.04 0.03 0.00 0.02 0.01
5.4: 0.48 0.04 0.03 0.00 0.01 0.01
5.6: 0.53 0.04 0.04 0.00 0.01 0.01
5.8: 0.58 0.04 0.04 0.00 0.01 0.01
6.0: 0.57 0.04 0.04 0.01 0.01 0.01
6.2: 0.61 0.05 0.05 0.01 0.01 0.01
6.4: 0.65 0.05 0.05 0.01 0.01 0.01
6.6: 0.66 0.05 0.05 0.01 0.01 0.01
6.8: 0.69 0.06 0.06 0.01 0.01 0.01

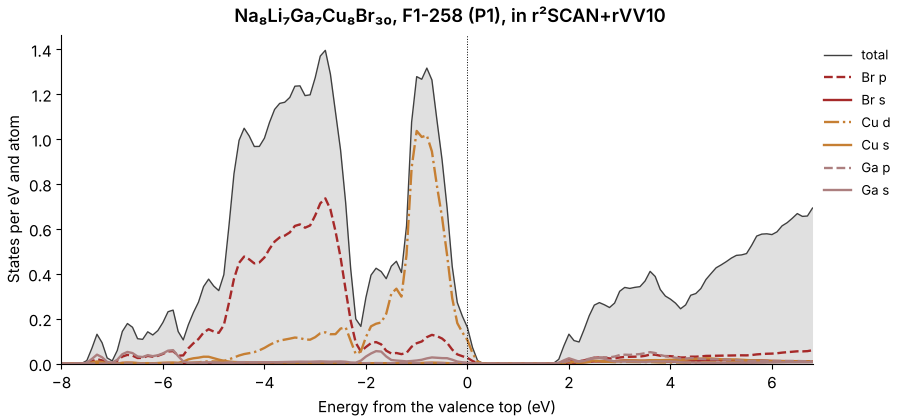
Density of states of F1-258, smeared by 0.1 eV. The gap on the k-mesh is 1.93 eV. The valence top has most weight on Cu d, and the conduction bottom on Ga s. No bands along a path were calculated for this cell of 60 atoms.

F1-3, an ordered state, has 60 atoms in the cell that was calculated.
Its relaxation, from the learned potential's structure, with the volume in Å³/atom, the pressure in GPa, the largest force in eV/Å and the energy in meV/atom above the last step's:
24.813 -0.33 0.355 +4.26
24.320 +0.12 0.365 +4.02
24.376 +0.06 0.243 +2.59
24.395 +0.07 0.160 +1.73
24.455 +0.01 0.143 +1.12
24.491 -0.05 0.188 +0.66
24.500 +0.15 0.125 +0.43
24.595 -0.06 0.257 +0.49
24.567 -0.04 0.170 +0.39
24.560 -0.05 0.174 +0.22
24.580 -0.04 0.268 +0.57
24.557 +0.05 0.152 +0.29
24.570 -0.06 0.158 +0.14
24.542 -0.01 0.109 +0.05
24.516 -0.05 0.035 0.00
Relaxed:
P1; a 10.749, b 12.558, c 13.432, α 112.6, β 96.8, γ 112.4
Na 0.451 0.455 0.974
Na 0.354 0.415 0.251
Na 0.783 0.373 0.906
Na 0.544 0.009 0.850
Na 0.107 0.040 0.195
Na 0.761 0.630 0.432
Na 0.250 0.400 0.532
Na 0.430 0.947 0.123
Li 0.820 0.166 0.301
Li 0.646 0.758 0.243
Li 0.627 0.314 0.146
Li 0.168 0.539 0.072
Li 0.960 0.228 0.066
Li 0.502 0.247 0.386
Li 0.058 0.505 0.340
Ga 0.708 0.866 0.001
Ga 0.211 0.084 0.888
Ga 0.913 0.484 0.600
Ga 0.646 0.050 0.571
Ga 0.052 0.697 0.894
Ga 0.306 0.901 0.385
Ga 0.657 0.545 0.774
Cu 0.541 0.804 0.511
Cu 0.039 0.946 0.539
Cu 0.669 0.659 0.669
Cu 0.469 0.721 0.919
Cu 0.917 0.218 0.693
Cu 0.876 0.648 0.740
Cu 0.313 0.109 0.590
Cu 0.113 0.784 0.572
Br 0.083 0.291 0.288
Br 0.827 0.936 0.214
Br 0.611 0.533 0.207
Br 0.153 0.602 0.564
Br 0.955 0.270 0.547
Br 0.759 0.877 0.460
Br 0.315 0.812 0.881
Br 0.058 0.481 0.865
Br 0.822 0.144 0.815
Br 0.384 0.176 0.175
Br 0.137 0.801 0.112
Br 0.948 0.450 0.132
Br 0.515 0.477 0.474
Br 0.259 0.147 0.434
Br 0.016 0.762 0.380
Br 0.559 0.793 0.684
Br 0.398 0.500 0.773
Br 0.138 0.150 0.699
Br 0.698 0.112 0.087
Br 0.426 0.695 0.093
Br 0.200 0.323 0.021
Br 0.796 0.397 0.369
Br 0.588 0.075 0.356
Br 0.333 0.660 0.349
Br 0.934 0.804 0.667
Br 0.588 0.303 0.681
Br 0.352 0.962 0.644
Br 0.943 0.981 0.976
Br 0.737 0.598 0.976
Br 0.513 0.240 0.935
Na has 6 Br at 2.78–3.06 Å; Li has 4 to 6 Br at 2.54–3.09 Å; Ga has 3 to 6 Br at 2.48–3.45 Å (uncounted ones from 3.39); Cu has 1 to 4 Br at 2.33–2.74 Å (uncounted ones from 2.82); Cu–Cu contacts of 2.39 Å; Ga–Cu contacts of 2.32–2.41 Å.
By those neighbours, the Na polyhedra share corners and edges with one another and form sheets; the Li polyhedra share corners and edges with one another and form sheets; the Ga polyhedra share corners and edges with one another and form isolated groups; the Cu polyhedra share corners with one another and form isolated groups. All the bonds between cations and anions together form a three-dimensional network.

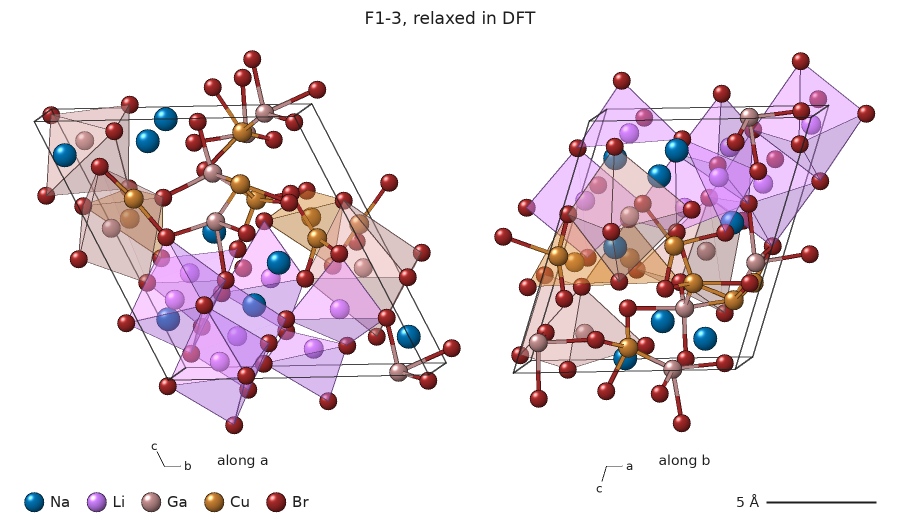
F1-3, relaxed in DFT, seen along a (left) and along b (right), with its conventional cell outlined. Polyhedra are drawn round Li, Ga and Cu where four to nine neighbours enclose it, and the bonds of Na are left out.

Volume 24.52 Å³/atom. Energy +0.1 meV/atom above DFT's lowest, where the learned potential had +0.1 above its own lowest of these.
On the final k-mesh, 3×3×2, the largest force is 0.037 eV/Å.
The gap is 1.71 eV, and the smallest direct one 1.72 eV.
The valence top lies at k = (0.000, 0.333, 0.500) in the calculated cell's axes, and is 70% Cu d, 22% Br p and 4% Ga s. Its inverse masses along x, y and z are 0.25, 0.30 and 0.06 per electron mass.
The conduction bottom lies at k = (0.333, 0.000, 0.500) in the calculated cell's axes, and is 25% Br p, 24% Cu d, 21% Ga p, 9% Cu s and 8% Cu p. Its inverse masses along x, y and z are 0.09, 0.11 and 0.31 per electron mass.
The relaxation and the bands in r²SCAN+rVV10 took 30606 s on 16 CPU cores (AMD EPYC).
In our DFT code, on that code's own k-mesh, r²SCAN without rVV10 gives a gap of 1.71 eV and the hybrid with 22.9% exact exchange 3.27 eV. That share is 1/ε∞, with ε∞ = 4.36 from r²SCAN's linear response for S4, since this one's own ε∞ wasn't calculated. Adding the shift gives 3.27 eV.
The density of states per eV and atom, smeared by 0.1 eV, against the energy in eV from the valence top. An orbital's share counts only what lies in the atoms' spheres. Energies with no states are left out. Columns: total, Cu d, Ga s, Br p, Br d.
-7.2: 0.03 0.00 0.01 0.00 0.00
-7.0: 0.13 0.00 0.04 0.02 0.00
-6.8: 0.01 0.00 0.00 0.00 0.00
-6.6: 0.07 0.00 0.02 0.01 0.00
-6.4: 0.27 0.00 0.08 0.05 0.00
-6.2: 0.22 0.00 0.06 0.05 0.00
-6.0: 0.12 0.00 0.03 0.03 0.00
-5.8: 0.16 0.00 0.03 0.04 0.00
-5.6: 0.23 0.01 0.03 0.07 0.00
-5.4: 0.13 0.00 0.02 0.04 0.00
-5.2: 0.23 0.01 0.01 0.09 0.00
-5.0: 0.16 0.01 0.00 0.06 0.00
-4.8: 0.35 0.02 0.01 0.14 0.00
-4.6: 0.43 0.02 0.00 0.18 0.00
-4.4: 0.68 0.03 0.00 0.30 0.00
-4.2: 1.01 0.05 0.00 0.45 0.00
-4.0: 1.04 0.07 0.00 0.47 0.00
-3.8: 1.01 0.08 0.01 0.47 0.00
-3.6: 1.02 0.09 0.01 0.48 0.00
-3.4: 1.09 0.10 0.01 0.52 0.00
-3.2: 1.02 0.09 0.01 0.50 0.00
-3.0: 1.05 0.09 0.01 0.52 0.00
-2.8: 1.16 0.12 0.01 0.57 0.00
-2.6: 1.26 0.15 0.01 0.63 0.00
-2.4: 1.25 0.13 0.01 0.65 0.00
-2.2: 1.15 0.17 0.01 0.58 0.00
-2.0: 0.79 0.21 0.01 0.34 0.00
-1.8: 0.43 0.25 0.01 0.08 0.00
-1.6: 0.70 0.47 0.03 0.09 0.00
-1.4: 1.06 0.79 0.02 0.11 0.00
-1.2: 1.08 0.83 0.02 0.10 0.00
-1.0: 0.89 0.67 0.02 0.09 0.00
-0.8: 0.77 0.55 0.02 0.10 0.00
-0.6: 0.73 0.49 0.02 0.11 0.00
-0.4: 0.55 0.34 0.03 0.09 0.00
-0.2: 0.38 0.22 0.03 0.07 0.00
0.0: 0.17 0.10 0.01 0.03 0.00
0.2: 0.01 0.01 0.00 0.00 0.00
1.6: 0.05 0.01 0.00 0.01 0.00
1.8: 0.11 0.01 0.00 0.01 0.00
2.0: 0.01 0.00 0.00 0.00 0.00
2.2: 0.09 0.00 0.02 0.01 0.00
2.4: 0.12 0.01 0.02 0.02 0.00
2.6: 0.14 0.01 0.02 0.02 0.00
2.8: 0.20 0.01 0.02 0.02 0.00
3.0: 0.28 0.01 0.02 0.03 0.01
3.2: 0.32 0.01 0.02 0.04 0.01
3.4: 0.27 0.01 0.01 0.03 0.01
3.6: 0.34 0.01 0.01 0.03 0.01
3.8: 0.40 0.01 0.01 0.04 0.01
4.0: 0.38 0.01 0.01 0.04 0.01
4.2: 0.30 0.01 0.01 0.03 0.01
4.4: 0.27 0.00 0.01 0.03 0.01
4.6: 0.29 0.01 0.01 0.03 0.01
4.8: 0.31 0.01 0.01 0.03 0.01
5.0: 0.32 0.01 0.01 0.03 0.02
5.2: 0.36 0.01 0.01 0.03 0.02
5.4: 0.39 0.01 0.00 0.03 0.02
5.6: 0.47 0.01 0.00 0.03 0.03
5.8: 0.53 0.01 0.00 0.04 0.03
6.0: 0.55 0.01 0.00 0.04 0.04
6.2: 0.59 0.01 0.01 0.05 0.04
6.4: 0.58 0.01 0.00 0.04 0.04
6.6: 0.58 0.01 0.01 0.05 0.04
6.8: 0.63 0.01 0.01 0.05 0.05
7.0: 0.66 0.01 0.01 0.05 0.06

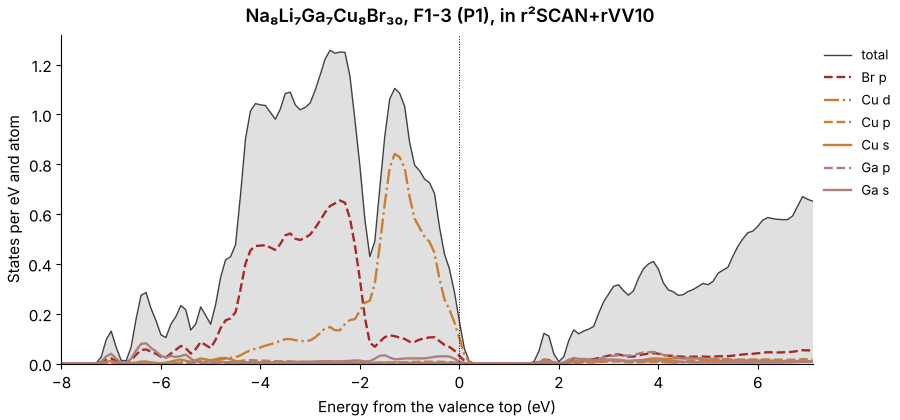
Density of states of F1-3, smeared by 0.1 eV. The gap on the k-mesh is 1.71 eV. The valence top has most weight on Cu d, and the conduction bottom on Br p. No bands along a path were calculated for this cell of 60 atoms.

F1-619, an ordering of polymorph F1, has 60 atoms in the cell that was calculated.
The relaxation didn't finish. Its last structure:
P1; a 10.775, b 12.594, c 13.284, α 113.8, β 96.5, γ 110.6
Na 0.824 0.175 0.315
Na 0.685 0.119 0.585
Na 0.561 0.021 0.831
Na 0.236 0.378 0.536
Na 0.979 0.994 0.462
Na 0.423 0.952 0.134
Na 0.949 0.222 0.045
Na 0.073 0.518 0.358
Li 0.473 0.464 0.997
Li 0.633 0.766 0.255
Li 0.329 0.393 0.242
Li 0.575 0.689 0.483
Li 0.070 0.031 0.169
Li 0.600 0.296 0.153
Li 0.045 0.284 0.763
Ga 0.219 0.087 0.901
Ga 0.884 0.480 0.606
Ga 0.062 0.719 0.894
Ga 0.532 0.745 0.893
Ga 0.307 0.836 0.344
Ga 0.672 0.541 0.784
Ga 0.150 0.842 0.657
Cu 0.739 0.909 0.031
Cu 0.766 0.369 0.947
Cu 0.839 0.573 0.287
Cu 0.646 0.633 0.666
Cu 0.876 0.679 0.757
Cu 0.178 0.546 0.070
Cu 0.444 0.222 0.370
Cu 0.334 0.124 0.600
Br 0.089 0.273 0.275
Br 0.828 0.922 0.216
Br 0.608 0.541 0.220
Br 0.138 0.585 0.591
Br 0.956 0.250 0.557
Br 0.705 0.887 0.467
Br 0.319 0.828 0.892
Br 0.066 0.513 0.877
Br 0.819 0.194 0.823
Br 0.360 0.176 0.166
Br 0.123 0.829 0.108
Br 0.965 0.484 0.131
Br 0.492 0.450 0.472
Br 0.234 0.118 0.422
Br 0.042 0.769 0.413
Br 0.519 0.761 0.692
Br 0.387 0.498 0.794
Br 0.159 0.130 0.703
Br 0.680 0.101 0.078
Br 0.413 0.702 0.110
Br 0.224 0.345 0.022
Br 0.791 0.411 0.357
Br 0.569 0.098 0.369
Br 0.341 0.622 0.352
Br 0.852 0.755 0.621
Br 0.576 0.305 0.677
Br 0.413 0.966 0.598
Br 0.937 0.968 0.960
Br 0.736 0.567 0.979
Br 0.516 0.248 0.939
Na has 6 Br at 2.75–3.31 Å; Li has 4 to 6 Br at 2.47–3.10 Å (uncounted ones from 3.15); Ga has 3 or 5 Br at 2.46–3.42 Å (uncounted ones from 3.44); Cu has 1 to 4 Br at 2.38–2.69 Å; Ga–Cu contacts of 2.30–2.33 Å; Cu–Cu contacts of 2.38 Å.
By those neighbours, the Na polyhedra share corners and edges with one another and form sheets; the Li polyhedra share corners and edges with one another and form isolated groups and chains; the Ga polyhedra share corners and edges with one another and form isolated groups; the Cu polyhedra share corners with one another and form isolated groups. All the bonds between cations and anions together form a three-dimensional network.
Volume 24.55 Å³/atom. Energy +15.3 meV/atom above DFT's lowest, where the learned potential had +9.9 above its own lowest of these.
On the final k-mesh, 3×3×2, the largest force is 0.034 eV/Å.
The gap is 1.72 eV, and direct to within rounding.
The valence top lies at k = (0.333, 0.000, 0.000) in the calculated cell's axes, and is 79% Cu d and 17% Br p. Its inverse masses along x, y and z are 0.14, 0.02 and 0.08 per electron mass.
The conduction bottom lies at k = (0.333, 0.333, 0.500) in the calculated cell's axes, and is 24% Ga s, 22% Br p, 21% Ga p, 12% Cu d and 7% Cu s. Its inverse masses along x, y and z are 0.97, 0.25 and 0.00 per electron mass.
The relaxation and the bands in r²SCAN+rVV10 took 26011 s on 16 CPU cores (AMD EPYC), not counting earlier runs of it.
In our DFT code, on that code's own k-mesh, r²SCAN without rVV10 gives a gap of 1.70 eV and the hybrid with 22.9% exact exchange 3.48 eV. That share is 1/ε∞, with ε∞ = 4.36 from r²SCAN's linear response for S4, since this one's own ε∞ wasn't calculated. Adding the shift gives 3.50 eV.

F1-SQS, a special quasirandom structure of polymorph F1, has 60 atoms in the cell that was calculated.
Relaxed:
P1; a 11.035, b 12.378, c 12.886, α 107.2, β 101.3, γ 111.4
Na 0.473 0.463 0.979
Na 0.246 0.111 0.951
Na 0.348 0.426 0.252
Na 0.916 0.445 0.598
Na 0.865 0.668 0.183
Na 0.317 0.647 0.807
Na 0.941 0.223 0.051
Na 0.618 0.526 0.707
Li 0.098 0.047 0.252
Li 0.231 0.339 0.508
Li 0.005 0.977 0.489
Li 0.700 0.544 0.427
Li 0.279 0.885 0.392
Li 0.060 0.554 0.369
Li 0.153 0.812 0.623
Ga 0.732 0.841 0.019
Ga 0.591 0.790 0.302
Ga 0.000 0.749 0.903
Ga 0.566 0.006 0.856
Ga 0.040 0.259 0.769
Ga 0.204 0.611 0.090
Ga 0.428 0.192 0.708
Cu 0.870 0.211 0.318
Cu 0.703 0.092 0.500
Cu 0.510 0.792 0.547
Cu 0.754 0.369 0.953
Cu 0.603 0.228 0.170
Cu 0.809 0.850 0.733
Cu 0.358 0.958 0.134
Cu 0.466 0.249 0.426
Br 0.098 0.266 0.281
Br 0.864 0.914 0.265
Br 0.617 0.548 0.234
Br 0.167 0.594 0.580
Br 0.945 0.208 0.506
Br 0.748 0.932 0.568
Br 0.293 0.887 0.927
Br 0.054 0.520 0.842
Br 0.784 0.201 0.831
Br 0.386 0.183 0.212
Br 0.123 0.840 0.158
Br 0.958 0.472 0.139
Br 0.475 0.462 0.478
Br 0.251 0.114 0.458
Br 0.037 0.765 0.415
Br 0.568 0.751 0.728
Br 0.336 0.411 0.730
Br 0.149 0.036 0.703
Br 0.706 0.080 0.123
Br 0.480 0.708 0.036
Br 0.213 0.350 0.015
Br 0.800 0.389 0.352
Br 0.492 0.981 0.324
Br 0.325 0.658 0.361
Br 0.867 0.682 0.636
Br 0.650 0.275 0.582
Br 0.407 0.941 0.615
Br 0.963 0.000 0.925
Br 0.732 0.551 0.934
Br 0.535 0.250 0.985
Na has 6 Br at 2.78–3.23 Å; Li has 4 to 6 Br at 2.51–3.12 Å (uncounted ones from 3.03); Ga has 4 or 6 Br at 2.75–3.35 Å (uncounted ones from 3.43); Cu has 4 Br at 2.38–2.68 Å.
By those neighbours, the Na polyhedra share corners and edges with one another and form a three-dimensional network; the Li polyhedra share corners and edges with one another and form chains; the Ga polyhedra share corners and edges with one another and form sheets; the Cu polyhedra share corners and edges with one another and form isolated groups. All the bonds between cations and anions together form a three-dimensional network.
Volume 24.52 Å³/atom. Energy +44.9 meV/atom above DFT's lowest, where the learned potential had +24.0 above its own lowest of these.
On the final k-mesh, 3×2×2, the largest force is 0.070 eV/Å.
The gap is 2.28 eV, and direct to within 0.005 eV.
The valence top lies at k = (0.333, 0.500, 0.500) in the calculated cell's axes, and is 76% Cu d and 20% Br p. Its inverse masses along x, y and z are 0.05, 0.23 and 0.24 per electron mass.
The conduction bottom lies at k = (0.333, 0.000, 0.500) in the calculated cell's axes, and is 42% Ga p, 24% Br p, 11% Br s, 7% Br d and 4% Cu d. Its inverse masses along x, y and z are -0.02, 0.44 and 0.15 per electron mass.
The relaxation and the bands in r²SCAN+rVV10 took 34159 s on 16 CPU cores (Intel(R) Xeon(R) Processor).
In our DFT code, on that code's own k-mesh, r²SCAN without rVV10 gives a gap of 2.30 eV and the hybrid with 22.9% exact exchange 4.13 eV. That share is 1/ε∞, with ε∞ = 4.36 from r²SCAN's linear response for S4, since this one's own ε∞ wasn't calculated. Adding the shift gives 4.11 eV.

S21, an ordered state of polymorph S44, has 60 atoms in the cell that was calculated.
Its relaxation, from the learned potential's structure, with the volume in Å³/atom, the pressure in GPa, the largest force in eV/Å and the energy in meV/atom above the last step's:
25.160 -0.37 0.305 +2.08
24.660 +0.06 0.306 +1.81
24.713 +0.04 0.145 +0.43
24.782 +0.05 0.160 +0.15
24.916 0.00 0.161 +0.36
24.832 +0.03 0.050 -0.01
24.853 +0.19 0.028 -0.06
25.192 -0.27 0.293 +1.08
24.926 -0.11 0.026 -0.05
24.897 +0.07 0.023 -0.06
24.903 +0.10 0.017 -0.08
24.937 +0.19 0.023 -0.05
25.128 -0.18 0.098 +0.32
24.996 -0.14 0.036 0.00
The relaxation didn't finish. Its last structure:
P1; a 10.601, b 13.135, c 13.263, α 113.6, β 112.6, γ 95.3
Na 0.506 0.005 0.558
Na 0.650 0.748 0.624
Na 0.451 0.167 0.002
Na 0.871 0.800 0.979
Na 0.763 0.474 0.654
Na 0.900 0.211 0.739
Na 0.048 0.964 0.845
Na 0.448 0.579 0.750
Li 0.144 0.649 0.815
Li 0.167 0.777 0.318
Li 0.329 0.847 0.688
Li 0.971 0.535 0.983
Li 0.265 0.561 0.446
Li 0.976 0.670 0.488
Li 0.872 0.385 0.166
Ga 0.349 0.010 0.226
Ga 0.306 0.412 0.905
Ga 0.981 0.132 0.259
Ga 0.659 0.184 0.314
Ga 0.675 0.660 0.212
Ga 0.323 0.254 0.430
Ga 0.575 0.324 0.814
Cu 0.668 0.033 0.872
Cu 0.384 0.699 0.153
Cu 0.018 0.240 0.464
Cu 0.533 0.462 0.244
Cu 0.082 0.995 0.519
Cu 0.127 0.327 0.077
Cu 0.552 0.883 0.043
Cu 0.664 0.002 0.290
Br 0.925 0.722 0.768
Br 0.141 0.744 0.107
Br 0.371 0.766 0.492
Br 0.861 0.368 0.446
Br 0.035 0.453 0.802
Br 0.319 0.523 0.164
Br 0.750 0.152 0.094
Br 0.915 0.103 0.514
Br 0.173 0.204 0.915
Br 0.585 0.828 0.839
Br 0.789 0.900 0.177
Br 0.079 0.885 0.621
Br 0.490 0.504 0.539
Br 0.724 0.564 0.891
Br 0.971 0.619 0.279
Br 0.467 0.279 0.247
Br 0.619 0.234 0.584
Br 0.877 0.338 0.960
Br 0.343 0.946 0.986
Br 0.550 0.874 0.339
Br 0.775 0.999 0.733
Br 0.186 0.626 0.624
Br 0.404 0.671 0.967
Br 0.713 0.632 0.423
Br 0.122 0.360 0.265
Br 0.214 0.996 0.412
Br 0.613 0.400 0.083
Br 0.054 0.032 0.090
Br 0.262 0.337 0.627
Br 0.447 0.075 0.769
Na has 6 Br at 2.81–3.17 Å; Li has 4 or 5 Br at 2.50–2.81 Å; Ga has 2 to 6 Br at 2.50–3.49 Å (uncounted ones from 3.17); Cu has 3 or 4 Br at 2.33–2.78 Å; Ga–Cu contacts of 2.30–2.35 Å.
By those neighbours, the Na polyhedra share corners and edges with one another and form sheets; the Li polyhedra share corners and edges with one another and form chains; the Ga polyhedra share corners and edges with one another and form isolated groups; the Cu polyhedra share corners with one another and form isolated groups. All the bonds between cations and anions together form a three-dimensional network.

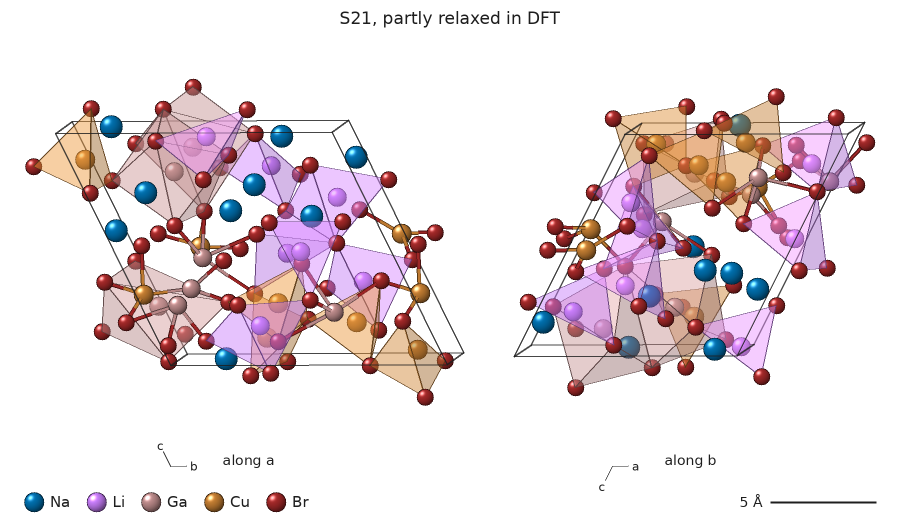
S21, partly relaxed in DFT, seen along a (left) and along b (right), with its conventional cell outlined. Polyhedra are drawn round Li, Ga and Cu where four to nine neighbours enclose it, and the bonds of Na are left out.

Volume 24.90 Å³/atom. Energy +13.9 meV/atom above DFT's lowest, where the learned potential had +1.5 above its own lowest of these.
On the final k-mesh, 3×2×2, the largest force is 0.035 eV/Å.
The gap is 2.08 eV, and the smallest direct one 2.11 eV.
The valence top lies at k = (0.000, 0.500, 0.000) in the calculated cell's axes, and is 78% Cu d and 18% Br p. Its inverse masses along x, y and z are 0.07, 0.13 and 0.22 per electron mass.
The conduction bottom lies at k = (0.333, 0.500, 0.500) in the calculated cell's axes, and is 34% Ga p, 23% Br p, 12% Cu d, 9% Br s and 8% Ga s. Its inverse masses along x, y and z are 0.54, 0.55 and 0.15 per electron mass.
The relaxation and the bands in r²SCAN+rVV10 took 35356 s on 60 CPU cores (AMD EPYC).
In our DFT code, on that code's own k-mesh, r²SCAN without rVV10 gives a gap of 2.07 eV and the hybrid with 22.9% exact exchange 3.86 eV. That share is 1/ε∞, with ε∞ = 4.36 from r²SCAN's linear response for S4, since this one's own ε∞ wasn't calculated. Adding the shift gives 3.86 eV.
The density of states per eV and atom, smeared by 0.1 eV, against the energy in eV from the valence top. An orbital's share counts only what lies in the atoms' spheres. Energies with no states are left out. Columns: total, Cu d, Ga s, Ga p, Br p, Br d.
-7.0: 0.10 0.00 0.03 0.00 0.02 0.00
-6.8: 0.09 0.00 0.03 0.00 0.02 0.00
-6.6: 0.12 0.00 0.04 0.00 0.02 0.00
-6.4: 0.01 0.00 0.00 0.00 0.00 0.00
-6.2: 0.11 0.00 0.03 0.00 0.02 0.00
-6.0: 0.32 0.00 0.08 0.00 0.07 0.00
-5.8: 0.14 0.00 0.03 0.00 0.03 0.00
-5.6: 0.15 0.00 0.03 0.00 0.04 0.00
-5.4: 0.25 0.00 0.03 0.00 0.08 0.00
-5.2: 0.23 0.01 0.01 0.00 0.09 0.00
-5.0: 0.45 0.01 0.01 0.00 0.18 0.00
-4.8: 0.45 0.01 0.01 0.00 0.19 0.00
-4.6: 0.41 0.01 0.00 0.00 0.18 0.00
-4.4: 0.86 0.04 0.00 0.01 0.39 0.00
-4.2: 1.01 0.05 0.00 0.00 0.47 0.00
-4.0: 1.01 0.06 0.00 0.00 0.47 0.00
-3.8: 1.02 0.08 0.01 0.00 0.49 0.00
-3.6: 1.17 0.09 0.01 0.00 0.57 0.00
-3.4: 1.14 0.09 0.01 0.00 0.57 0.00
-3.2: 1.16 0.08 0.01 0.00 0.59 0.00
-3.0: 1.28 0.09 0.01 0.00 0.67 0.00
-2.8: 1.35 0.09 0.01 0.01 0.72 0.00
-2.6: 1.22 0.08 0.01 0.00 0.67 0.00
-2.4: 0.98 0.06 0.01 0.00 0.55 0.00
-2.2: 0.35 0.02 0.01 0.00 0.19 0.00
-2.0: 0.22 0.07 0.03 0.00 0.07 0.00
-1.8: 0.41 0.23 0.04 0.00 0.07 0.00
-1.6: 0.38 0.16 0.05 0.00 0.09 0.00
-1.4: 0.62 0.39 0.05 0.00 0.08 0.00
-1.2: 0.50 0.38 0.02 0.00 0.04 0.00
-1.0: 0.96 0.77 0.02 0.00 0.07 0.00
-0.8: 1.32 1.06 0.02 0.00 0.10 0.00
-0.6: 1.15 0.90 0.02 0.00 0.10 0.00
-0.4: 0.84 0.62 0.02 0.00 0.10 0.00
-0.2: 0.70 0.51 0.01 0.00 0.09 0.00
0.0: 0.35 0.24 0.00 0.00 0.05 0.00
0.2: 0.02 0.01 0.00 0.00 0.00 0.00
2.0: 0.06 0.00 0.00 0.01 0.01 0.00
2.2: 0.15 0.01 0.01 0.02 0.02 0.00
2.4: 0.21 0.01 0.02 0.02 0.03 0.00
2.6: 0.26 0.01 0.01 0.03 0.03 0.01
2.8: 0.34 0.01 0.01 0.04 0.04 0.01
3.0: 0.27 0.01 0.01 0.03 0.03 0.01
3.2: 0.25 0.01 0.01 0.03 0.02 0.01
3.4: 0.28 0.00 0.01 0.03 0.02 0.01
3.6: 0.35 0.01 0.00 0.05 0.03 0.01
3.8: 0.39 0.01 0.01 0.05 0.03 0.01
4.0: 0.27 0.00 0.00 0.04 0.03 0.01
4.2: 0.26 0.00 0.00 0.03 0.02 0.01
4.4: 0.28 0.00 0.00 0.02 0.03 0.01
4.6: 0.32 0.00 0.00 0.02 0.03 0.01
4.8: 0.36 0.00 0.00 0.02 0.03 0.02
5.0: 0.43 0.00 0.00 0.02 0.04 0.02
5.2: 0.45 0.01 0.00 0.02 0.04 0.02
5.4: 0.52 0.01 0.00 0.02 0.04 0.03
5.6: 0.54 0.01 0.00 0.02 0.04 0.03
5.8: 0.58 0.01 0.00 0.02 0.05 0.04
6.0: 0.56 0.01 0.00 0.01 0.05 0.04
6.2: 0.58 0.01 0.00 0.01 0.05 0.04
6.4: 0.66 0.01 0.00 0.01 0.05 0.05
6.6: 0.62 0.01 0.00 0.01 0.05 0.05
6.8: 0.69 0.01 0.00 0.01 0.06 0.06

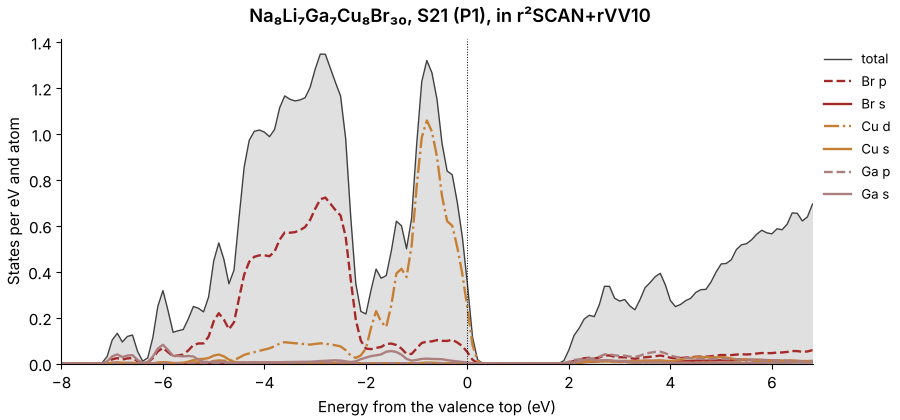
Density of states of S21, smeared by 0.1 eV. The gap on the k-mesh is 2.08 eV. The valence top has most weight on Cu d, and the conduction bottom on Ga p. No bands along a path were calculated for this cell of 60 atoms.

S26, an ordered state, has 60 atoms in the cell that was calculated.
Its relaxation, from the learned potential's structure, with the volume in Å³/atom, the pressure in GPa, the largest force in eV/Å and the energy in meV/atom above the last step's:
25.179 -0.34 0.288 +3.08
24.679 +0.04 0.291 +2.76
24.715 -0.19 0.142 +1.39
24.539 +0.05 0.079 +0.92
24.480 +0.19 0.157 +0.97
24.531 +0.28 0.068 +0.61
24.640 +0.19 0.184 +0.48
24.746 +0.14 0.150 +0.58
24.857 +0.06 0.091 +0.07
24.981 -0.11 0.192 +0.48
24.883 -0.05 0.049 +0.04
24.840 +0.12 0.030 0.00
24.899 +1.48 0.050 0.00
25.216 -0.15 0.415 +1.32
25.159 -0.25 0.081 +0.41
24.899 0.00 0.053 +0.02
24.404 +0.41 0.044 +0.62
24.897 +0.05 0.014 0.00
The relaxation didn't finish. Its last structure:
P1; a 10.659, b 13.092, c 13.282, α 113.5, β 113.2, γ 95.3
Na 0.510 0.008 0.553
Na 0.658 0.756 0.624
Na 0.451 0.177 0.994
Na 0.881 0.802 0.985
Na 0.769 0.480 0.649
Na 0.904 0.214 0.730
Na 0.055 0.968 0.843
Na 0.452 0.591 0.747
Li 0.699 0.041 0.880
Li 0.151 0.660 0.818
Li 0.336 0.846 0.688
Li 0.969 0.537 0.982
Li 0.319 0.557 0.372
Li 0.994 0.675 0.492
Li 0.873 0.394 0.163
Ga 0.406 0.032 0.240
Ga 0.307 0.417 0.890
Ga 0.001 0.132 0.267
Ga 0.683 0.192 0.298
Ga 0.689 0.673 0.217
Ga 0.336 0.270 0.425
Ga 0.575 0.323 0.802
Cu 0.371 0.711 0.154
Cu 0.027 0.244 0.467
Cu 0.551 0.473 0.242
Cu 0.088 0.972 0.495
Cu 0.149 0.804 0.337
Cu 0.128 0.323 0.076
Cu 0.558 0.887 0.042
Cu 0.674 0.015 0.298
Br 0.930 0.730 0.774
Br 0.137 0.744 0.118
Br 0.368 0.773 0.487
Br 0.878 0.376 0.451
Br 0.039 0.460 0.804
Br 0.331 0.530 0.169
Br 0.749 0.174 0.114
Br 0.928 0.100 0.509
Br 0.175 0.210 0.913
Br 0.597 0.836 0.842
Br 0.795 0.905 0.178
Br 0.087 0.892 0.622
Br 0.497 0.513 0.534
Br 0.723 0.564 0.882
Br 0.972 0.634 0.279
Br 0.485 0.288 0.245
Br 0.623 0.237 0.579
Br 0.877 0.334 0.955
Br 0.354 0.955 0.986
Br 0.557 0.880 0.338
Br 0.782 0.999 0.718
Br 0.195 0.639 0.638
Br 0.409 0.677 0.973
Br 0.729 0.638 0.428
Br 0.124 0.371 0.266
Br 0.221 0.009 0.404
Br 0.617 0.413 0.076
Br 0.041 0.039 0.080
Br 0.273 0.346 0.625
Br 0.465 0.076 0.770
Na has 6 Br at 2.81–3.16 Å; Li has 4 or 5 Br at 2.50–2.79 Å; Ga has 3 to 6 Br at 2.48–3.46 Å (uncounted ones from 3.29); Cu has 3 or 4 Br at 2.32–2.77 Å; Ga–Cu contacts of 2.31–2.36 Å.
By those neighbours, the Na polyhedra share corners and edges with one another and form sheets; the Li polyhedra share corners and edges with one another and form sheets; the Ga polyhedra share corners and edges with one another and form isolated groups; the Cu polyhedra share corners with one another and form chains. All the bonds between cations and anions together form a three-dimensional network.

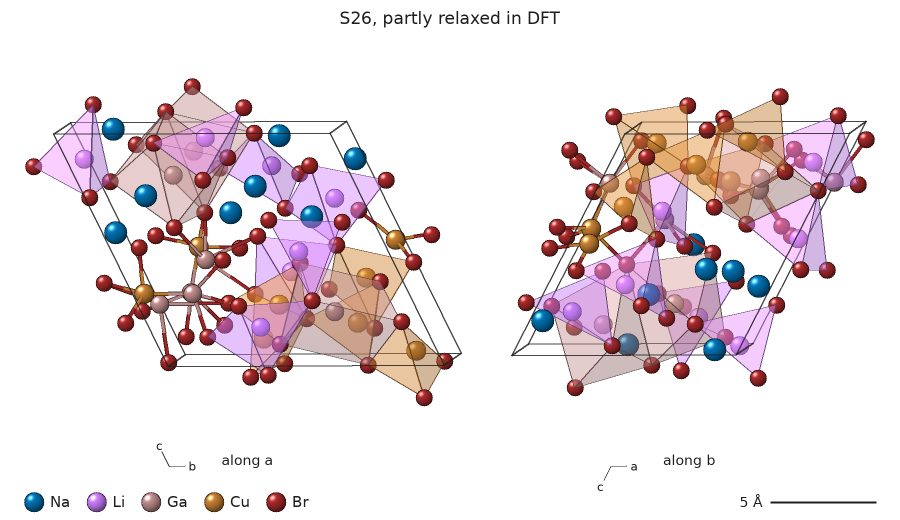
S26, partly relaxed in DFT, seen along a (left) and along b (right), with its conventional cell outlined. Polyhedra are drawn round Li, Ga and Cu where four to nine neighbours enclose it, and the bonds of Na are left out.

Volume 24.90 Å³/atom. Energy +13.5 meV/atom above DFT's lowest, where the learned potential had +1.6 above its own lowest of these.
On the final k-mesh, 3×2×2, the largest force is 0.074 eV/Å.
The gap is 1.94 eV, and direct to within 0.005 eV.
The valence top lies at k = (0.000, 0.500, 0.000) in the calculated cell's axes, and is 76% Cu d and 19% Br p. Its inverse masses along x, y and z are 0.25, 0.01 and 0.03 per electron mass.
The conduction bottom lies at k = (0.000, 0.500, 0.500) in the calculated cell's axes, and is 25% Br p, 20% Ga s, 20% Ga p, 15% Cu d and 6% Br s. Its inverse masses along x, y and z are 0.03, 0.27 and 0.32 per electron mass.
The relaxation and the bands in r²SCAN+rVV10 took 22007 s on 16 CPU cores (AMD EPYC), not counting earlier runs of it.
In our DFT code, on that code's own k-mesh, r²SCAN without rVV10 gives a gap of 1.94 eV and the hybrid with 22.9% exact exchange 3.71 eV. That share is 1/ε∞, with ε∞ = 4.36 from r²SCAN's linear response for S4, since this one's own ε∞ wasn't calculated. Adding the shift gives 3.71 eV.
The density of states per eV and atom, smeared by 0.1 eV, against the energy in eV from the valence top. An orbital's share counts only what lies in the atoms' spheres. Energies with no states are left out. Columns: total, Cu d, Ga s, Br p, Br d.
-7.4: 0.07 0.00 0.02 0.01 0.00
-7.2: 0.09 0.00 0.03 0.02 0.00
-7.0: 0.01 0.00 0.00 0.00 0.00
-6.8: 0.13 0.00 0.04 0.02 0.00
-6.6: 0.03 0.00 0.01 0.01 0.00
-6.4: 0.03 0.00 0.01 0.01 0.00
-6.2: 0.25 0.00 0.06 0.05 0.00
-6.0: 0.23 0.00 0.06 0.05 0.00
-5.8: 0.18 0.00 0.04 0.04 0.00
-5.6: 0.19 0.00 0.03 0.06 0.00
-5.4: 0.23 0.01 0.01 0.09 0.00
-5.2: 0.36 0.01 0.01 0.15 0.00
-5.0: 0.46 0.02 0.01 0.19 0.00
-4.8: 0.40 0.01 0.01 0.17 0.00
-4.6: 0.66 0.03 0.00 0.29 0.00
-4.4: 0.88 0.05 0.00 0.40 0.00
-4.2: 1.00 0.06 0.00 0.46 0.00
-4.0: 1.04 0.08 0.01 0.49 0.00
-3.8: 1.10 0.09 0.01 0.53 0.00
-3.6: 1.07 0.09 0.01 0.53 0.00
-3.4: 1.10 0.09 0.01 0.55 0.00
-3.2: 1.17 0.09 0.01 0.60 0.00
-3.0: 1.31 0.09 0.01 0.69 0.00
-2.8: 1.32 0.09 0.01 0.71 0.00
-2.6: 1.13 0.07 0.01 0.63 0.00
-2.4: 0.71 0.07 0.01 0.38 0.00
-2.2: 0.42 0.09 0.01 0.18 0.00
-2.0: 0.41 0.21 0.03 0.08 0.00
-1.8: 0.32 0.17 0.03 0.06 0.00
-1.6: 0.57 0.34 0.05 0.09 0.00
-1.4: 0.58 0.36 0.05 0.08 0.00
-1.2: 0.81 0.65 0.02 0.06 0.00
-1.0: 1.45 1.16 0.03 0.11 0.00
-0.8: 1.26 0.98 0.02 0.12 0.00
-0.6: 0.91 0.66 0.02 0.11 0.00
-0.4: 0.56 0.39 0.01 0.08 0.00
-0.2: 0.24 0.16 0.00 0.04 0.00
0.0: 0.15 0.10 0.00 0.02 0.00
0.2: 0.01 0.01 0.00 0.00 0.00
1.8: 0.03 0.00 0.00 0.00 0.00
2.0: 0.18 0.01 0.02 0.02 0.00
2.2: 0.14 0.01 0.01 0.01 0.00
2.4: 0.19 0.01 0.01 0.02 0.00
2.6: 0.25 0.01 0.01 0.03 0.01
2.8: 0.29 0.01 0.01 0.03 0.01
3.0: 0.28 0.01 0.01 0.03 0.01
3.2: 0.30 0.01 0.01 0.03 0.01
3.4: 0.35 0.01 0.01 0.03 0.01
3.6: 0.35 0.01 0.00 0.03 0.01
3.8: 0.35 0.01 0.00 0.03 0.01
4.0: 0.26 0.00 0.00 0.03 0.01
4.2: 0.27 0.01 0.00 0.03 0.01
4.4: 0.36 0.01 0.00 0.03 0.01
4.6: 0.34 0.00 0.00 0.03 0.02
4.8: 0.39 0.00 0.00 0.03 0.02
5.0: 0.40 0.00 0.00 0.03 0.02
5.2: 0.50 0.01 0.00 0.04 0.03
5.4: 0.49 0.01 0.00 0.04 0.03
5.6: 0.53 0.01 0.00 0.04 0.03
5.8: 0.56 0.01 0.00 0.05 0.04
6.0: 0.59 0.01 0.01 0.05 0.04
6.2: 0.59 0.01 0.00 0.05 0.04
6.4: 0.65 0.01 0.01 0.05 0.05
6.6: 0.64 0.01 0.01 0.05 0.05
6.8: 0.65 0.01 0.01 0.06 0.05

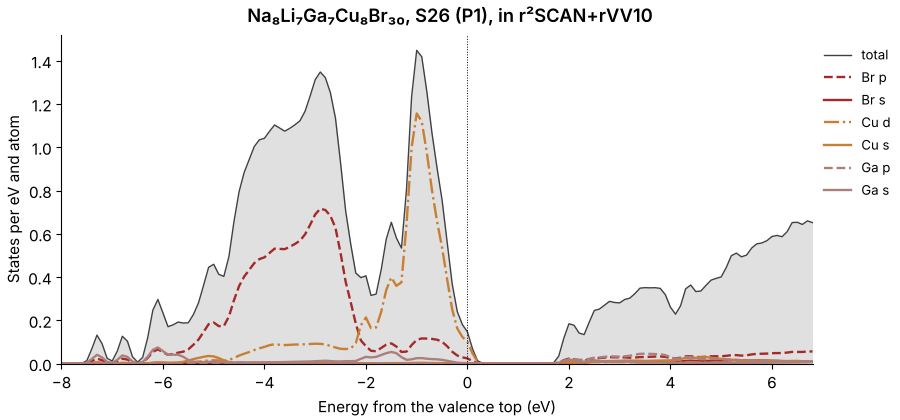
Density of states of S26, smeared by 0.1 eV. The gap on the k-mesh is 1.94 eV. The valence top has most weight on Cu d, and the conduction bottom on Br p. No bands along a path were calculated for this cell of 60 atoms.

S4, an ordered state, has 60 atoms in the cell that was calculated.
Its relaxation, from the learned potential's structure, with the volume in Å³/atom, the pressure in GPa, the largest force in eV/Å and the energy in meV/atom above the last step's:
24.405 -0.31 0.352 +2.32
23.921 +0.13 0.354 +2.20
24.015 +0.09 0.179 +0.57
24.082 +0.04 0.071 +0.20
24.190 0.00 0.054 +0.05
24.203 0.00 0.031 0.00
Relaxed:
P1; a 10.605, b 12.448, c 13.138, α 111.9, β 95.9, γ 110.5
Na 0.460 0.465 0.973
Na 0.348 0.411 0.263
Na 0.794 0.360 0.880
Na 0.564 0.017 0.836
Na 0.108 0.039 0.201
Na 0.211 0.355 0.535
Na 0.950 0.209 0.046
Na 0.286 0.877 0.363
Li 0.808 0.154 0.306
Li 0.863 0.645 0.176
Li 0.630 0.302 0.152
Li 0.423 0.936 0.117
Li 0.182 0.559 0.089
Li 0.479 0.223 0.391
Li 0.040 0.496 0.339
Ga 0.712 0.856 0.997
Ga 0.244 0.105 0.921
Ga 0.910 0.486 0.599
Ga 0.755 0.657 0.448
Ga 0.056 0.694 0.884
Ga 0.977 0.006 0.559
Ga 0.663 0.549 0.747
Cu 0.605 0.840 0.272
Cu 0.457 0.774 0.515
Cu 0.675 0.624 0.602
Cu 0.504 0.747 0.852
Cu 0.010 0.230 0.715
Cu 0.888 0.673 0.733
Cu 0.367 0.160 0.624
Cu 0.181 0.798 0.618
Br 0.068 0.276 0.289
Br 0.823 0.910 0.212
Br 0.624 0.533 0.227
Br 0.161 0.587 0.566
Br 0.929 0.255 0.551
Br 0.677 0.852 0.454
Br 0.330 0.834 0.891
Br 0.080 0.487 0.865
Br 0.842 0.136 0.801
Br 0.382 0.164 0.175
Br 0.132 0.792 0.117
Br 0.930 0.453 0.125
Br 0.464 0.436 0.474
Br 0.236 0.106 0.434
Br 0.992 0.746 0.390
Br 0.577 0.784 0.686
Br 0.419 0.518 0.771
Br 0.232 0.217 0.754
Br 0.685 0.093 0.090
Br 0.433 0.704 0.096
Br 0.222 0.347 0.041
Br 0.784 0.378 0.373
Br 0.548 0.036 0.338
Br 0.291 0.637 0.334
Br 0.012 0.857 0.699
Br 0.609 0.309 0.664
Br 0.384 0.960 0.614
Br 0.956 0.964 0.978
Br 0.746 0.590 0.962
Br 0.540 0.251 0.942
Na has 6 or 7 Br at 2.76–3.26 Å; Li has 4 to 6 Br at 2.53–3.16 Å (uncounted ones from 3.15); Ga has 3 or 6 Br at 2.55–3.45 Å (uncounted ones from 3.32); Cu has 1 to 4 Br at 2.37–2.82 Å; Cu–Cu contacts of 2.43 Å; Ga–Cu contacts of 2.33–2.40 Å.
By those neighbours, the Na polyhedra share corners and edges with one another and form a three-dimensional network; the Li polyhedra share corners and edges with one another and form chains; the Ga polyhedra share corners and edges with one another and form isolated groups; the Cu polyhedra share corners with one another and form isolated groups. All the bonds between cations and anions together form a three-dimensional network.

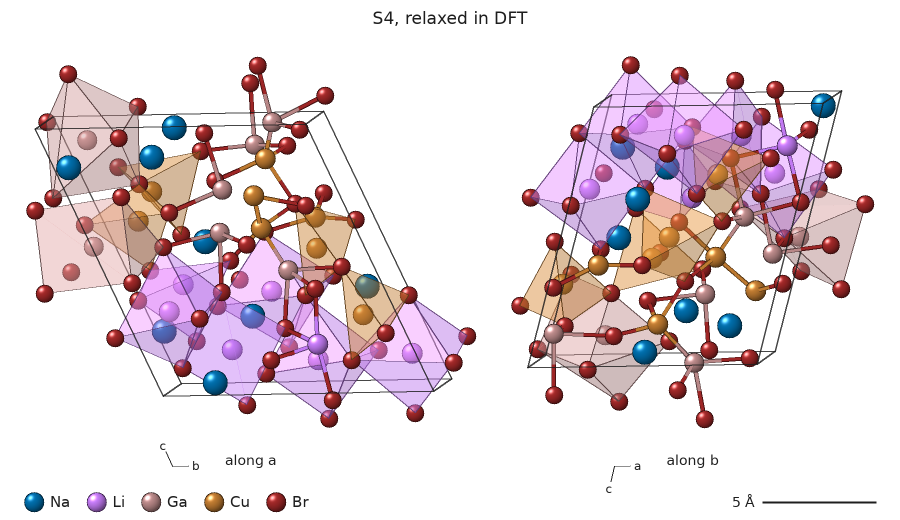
S4, relaxed in DFT, seen along a (left) and along b (right), with its conventional cell outlined. Polyhedra are drawn round Li, Ga and Cu where four to nine neighbours enclose it, and the bonds of Na are left out.

Volume 24.20 Å³/atom. Energy 0.0 meV/atom above DFT's lowest, where the learned potential had +0.1 above its own lowest of these.
On the final k-mesh, 3×2×2, the largest force is 0.056 eV/Å.
The gap is 1.61 eV, and the smallest direct one 1.64 eV.
The valence top lies at k = (0.000, 0.500, 0.500) in the calculated cell's axes, and is 74% Cu d, 19% Br p and 4% Ga s. Its inverse masses along x, y and z are 0.17, 0.21 and 0.07 per electron mass.
The conduction bottom lies at k = (0.000, 0.000, 0.000) in the calculated cell's axes, and is 34% Ga s, 20% Br p, 13% Cu s, 11% Ga p and 8% Cu d. Its inverse masses along x, y and z are 0.55, 1.78 and 0.78 per electron mass.
The relaxation and the bands in r²SCAN+rVV10 took 2175 s on 60 CPU cores (AMD EPYC), not counting earlier runs of it.
In our DFT code, on that code's own k-mesh, r²SCAN without rVV10 gives a gap of 1.63 eV and the hybrid with 22.9% exact exchange 3.38 eV. That share is 1/ε∞, with ε∞ = 4.36 from r²SCAN's linear response for this state. Adding the shift gives 3.36 eV.
The bands nearest the valence top, in eV from it:
Γ: -0.54 -0.52 -0.45 -0.43 -0.40 -0.29 -0.18 -0.03 1.61 1.85 2.43 2.51 2.79 2.90 3.02 3.07
X: -0.53 -0.50 -0.46 -0.41 -0.41 -0.29 -0.16 -0.05 1.65 1.92 2.38 2.54 2.77 2.84 2.90 3.00
Y: -0.52 -0.49 -0.46 -0.42 -0.34 -0.29 -0.23 -0.02 1.70 1.82 2.40 2.58 2.61 2.86 2.98 3.07
Z: -0.54 -0.48 -0.45 -0.42 -0.40 -0.27 -0.16 -0.01 1.78 1.93 2.31 2.37 2.71 2.85 2.95 3.07
R_2: -0.52 -0.49 -0.44 -0.43 -0.34 -0.28 -0.18 -0.03 1.82 1.96 2.38 2.46 2.66 2.79 3.05 3.11
T_2: -0.54 -0.53 -0.42 -0.42 -0.32 -0.28 -0.19 0.00 1.79 1.92 2.29 2.45 2.59 2.81 2.82 3.11
U_2: -0.54 -0.49 -0.47 -0.44 -0.40 -0.27 -0.17 -0.05 1.81 1.93 2.40 2.48 2.65 2.84 2.98 3.09
V_2: -0.52 -0.49 -0.44 -0.42 -0.36 -0.28 -0.20 -0.03 1.71 1.90 2.30 2.48 2.74 2.77 2.92 3.14
0.2 of the way from Γ to X: -0.54 -0.51 -0.46 -0.43 -0.40 -0.29 -0.18 -0.04 1.61 1.86 2.42 2.52 2.79 2.89 3.00 3.07
0.4 of the way from Γ to X: -0.53 -0.50 -0.46 -0.43 -0.40 -0.29 -0.18 -0.04 1.63 1.87 2.40 2.55 2.78 2.85 2.97 3.05
0.6 of the way from Γ to X: -0.52 -0.49 -0.46 -0.43 -0.40 -0.29 -0.17 -0.04 1.64 1.89 2.38 2.56 2.78 2.83 2.93 3.03
0.8 of the way from Γ to X: -0.53 -0.50 -0.46 -0.42 -0.41 -0.29 -0.16 -0.05 1.65 1.91 2.38 2.55 2.77 2.83 2.91 3.01
0.2 of the way from Y to Γ: -0.52 -0.49 -0.46 -0.42 -0.35 -0.29 -0.22 -0.02 1.69 1.83 2.40 2.55 2.65 2.86 2.99 3.08
0.4 of the way from Y to Γ: -0.53 -0.49 -0.46 -0.42 -0.36 -0.30 -0.20 -0.03 1.67 1.83 2.41 2.52 2.70 2.87 3.00 3.09
0.6 of the way from Y to Γ: -0.53 -0.50 -0.46 -0.42 -0.39 -0.29 -0.19 -0.03 1.64 1.84 2.42 2.51 2.74 2.88 3.00 3.09
0.8 of the way from Y to Γ: -0.54 -0.52 -0.45 -0.42 -0.40 -0.29 -0.18 -0.03 1.62 1.85 2.43 2.50 2.78 2.90 3.01 3.08
0.2 of the way from Γ to Z: -0.54 -0.51 -0.45 -0.43 -0.40 -0.29 -0.18 -0.03 1.63 1.86 2.42 2.49 2.78 2.88 3.02 3.06
0.4 of the way from Γ to Z: -0.54 -0.49 -0.45 -0.43 -0.40 -0.28 -0.17 -0.03 1.67 1.87 2.40 2.46 2.75 2.85 2.99 3.08
0.6 of the way from Γ to Z: -0.54 -0.48 -0.45 -0.43 -0.40 -0.28 -0.17 -0.02 1.73 1.89 2.36 2.42 2.73 2.83 2.97 3.08
0.8 of the way from Γ to Z: -0.54 -0.48 -0.45 -0.42 -0.40 -0.27 -0.16 -0.01 1.77 1.91 2.32 2.38 2.71 2.84 2.96 3.07
0.2 of the way from R_2 to Γ: -0.52 -0.49 -0.44 -0.43 -0.35 -0.28 -0.18 -0.03 1.82 1.94 2.37 2.51 2.66 2.79 3.02 3.11
0.4 of the way from R_2 to Γ: -0.53 -0.49 -0.47 -0.43 -0.36 -0.28 -0.18 -0.03 1.78 1.90 2.36 2.59 2.66 2.79 3.00 3.09
0.6 of the way from R_2 to Γ: -0.54 -0.50 -0.48 -0.42 -0.38 -0.29 -0.18 -0.03 1.71 1.87 2.37 2.58 2.73 2.80 3.01 3.08
0.8 of the way from R_2 to Γ: -0.54 -0.52 -0.46 -0.42 -0.40 -0.29 -0.18 -0.03 1.64 1.86 2.40 2.53 2.78 2.86 3.02 3.08
0.2 of the way from Γ to T_2: -0.54 -0.52 -0.46 -0.42 -0.40 -0.29 -0.18 -0.03 1.63 1.85 2.42 2.50 2.77 2.88 3.03 3.06
0.4 of the way from Γ to T_2: -0.54 -0.52 -0.46 -0.42 -0.38 -0.29 -0.18 -0.02 1.70 1.84 2.40 2.48 2.71 2.83 3.01 3.07
0.6 of the way from Γ to T_2: -0.54 -0.52 -0.44 -0.42 -0.36 -0.28 -0.19 -0.01 1.77 1.85 2.35 2.46 2.65 2.79 2.95 3.09
0.8 of the way from Γ to T_2: -0.54 -0.53 -0.43 -0.42 -0.33 -0.28 -0.19 0.00 1.79 1.90 2.31 2.46 2.61 2.78 2.87 3.10
0.2 of the way from U_2 to Γ: -0.54 -0.49 -0.48 -0.44 -0.41 -0.27 -0.17 -0.04 1.79 1.93 2.37 2.50 2.67 2.84 2.98 3.09
0.4 of the way from U_2 to Γ: -0.53 -0.50 -0.48 -0.43 -0.41 -0.28 -0.17 -0.04 1.74 1.91 2.35 2.52 2.71 2.83 2.99 3.10
0.6 of the way from U_2 to Γ: -0.54 -0.52 -0.47 -0.43 -0.41 -0.28 -0.18 -0.04 1.68 1.88 2.37 2.53 2.77 2.82 3.02 3.08
0.8 of the way from U_2 to Γ: -0.54 -0.52 -0.46 -0.43 -0.40 -0.29 -0.18 -0.03 1.63 1.86 2.41 2.52 2.80 2.85 3.04 3.07
0.2 of the way from Γ to V_2: -0.54 -0.52 -0.45 -0.43 -0.40 -0.29 -0.18 -0.03 1.62 1.85 2.42 2.51 2.77 2.88 3.03 3.07
0.4 of the way from Γ to V_2: -0.52 -0.51 -0.45 -0.42 -0.39 -0.29 -0.19 -0.04 1.65 1.85 2.39 2.51 2.74 2.83 3.01 3.08
0.6 of the way from Γ to V_2: -0.52 -0.49 -0.44 -0.42 -0.38 -0.29 -0.20 -0.03 1.68 1.87 2.35 2.50 2.73 2.80 2.97 3.11
0.8 of the way from Γ to V_2: -0.52 -0.49 -0.44 -0.42 -0.37 -0.28 -0.20 -0.03 1.70 1.89 2.31 2.48 2.74 2.77 2.93 3.13
The density of states per eV and atom, smeared by 0.1 eV, against the energy in eV from the valence top. An orbital's share counts only what lies in the atoms' spheres. Energies with no states are left out. Columns: total, Cu d, Ga s, Br p, Br d.
-7.6: 0.04 0.00 0.01 0.01 0.00
-7.4: 0.12 0.00 0.04 0.02 0.00
-7.2: 0.01 0.00 0.00 0.00 0.00
-7.0: 0.01 0.00 0.00 0.00 0.00
-6.8: 0.15 0.00 0.04 0.03 0.00
-6.6: 0.29 0.00 0.08 0.06 0.00
-6.4: 0.18 0.00 0.05 0.04 0.00
-6.2: 0.14 0.00 0.04 0.03 0.00
-6.0: 0.08 0.00 0.02 0.02 0.00
-5.8: 0.16 0.00 0.03 0.04 0.00
-5.6: 0.16 0.00 0.01 0.06 0.00
-5.4: 0.21 0.01 0.00 0.09 0.00
-5.2: 0.38 0.01 0.00 0.15 0.00
-5.0: 0.34 0.01 0.00 0.14 0.00
-4.8: 0.47 0.02 0.00 0.20 0.00
-4.6: 0.84 0.03 0.00 0.38 0.00
-4.4: 1.06 0.05 0.00 0.49 0.00
-4.2: 1.00 0.06 0.00 0.47 0.00
-4.0: 0.97 0.08 0.01 0.46 0.00
-3.8: 1.00 0.09 0.01 0.48 0.00
-3.6: 1.01 0.09 0.01 0.48 0.00
-3.4: 1.12 0.11 0.01 0.55 0.00
-3.2: 1.23 0.13 0.01 0.61 0.00
-3.0: 1.27 0.14 0.01 0.64 0.00
-2.8: 1.31 0.15 0.01 0.67 0.00
-2.6: 1.26 0.18 0.01 0.64 0.00
-2.4: 0.91 0.16 0.01 0.45 0.00
-2.2: 0.58 0.18 0.02 0.22 0.00
-2.0: 0.25 0.13 0.01 0.06 0.00
-1.8: 0.37 0.25 0.01 0.05 0.00
-1.6: 0.46 0.32 0.02 0.05 0.00
-1.4: 0.61 0.44 0.02 0.06 0.00
-1.2: 0.78 0.60 0.02 0.06 0.00
-1.0: 1.09 0.84 0.02 0.09 0.00
-0.8: 1.03 0.78 0.03 0.10 0.00
-0.6: 0.80 0.56 0.03 0.10 0.00
-0.4: 0.63 0.43 0.02 0.09 0.00
-0.2: 0.31 0.21 0.01 0.04 0.00
0.0: 0.16 0.10 0.00 0.02 0.00
0.2: 0.01 0.01 0.00 0.00 0.00
1.6: 0.06 0.00 0.01 0.01 0.00
1.8: 0.17 0.01 0.04 0.03 0.00
2.0: 0.09 0.00 0.02 0.01 0.00
2.2: 0.05 0.00 0.00 0.00 0.00
2.4: 0.21 0.01 0.02 0.02 0.00
2.6: 0.18 0.01 0.01 0.02 0.00
2.8: 0.25 0.01 0.01 0.03 0.01
3.0: 0.28 0.01 0.01 0.03 0.01
3.2: 0.38 0.01 0.02 0.04 0.01
3.4: 0.32 0.01 0.01 0.03 0.01
3.6: 0.31 0.01 0.01 0.03 0.01
3.8: 0.25 0.01 0.00 0.02 0.01
4.0: 0.32 0.01 0.00 0.03 0.01
4.2: 0.33 0.01 0.01 0.03 0.01
4.4: 0.32 0.01 0.01 0.03 0.01
4.6: 0.33 0.01 0.00 0.03 0.01
4.8: 0.37 0.01 0.01 0.03 0.02
5.0: 0.44 0.01 0.00 0.04 0.02
5.2: 0.44 0.01 0.00 0.03 0.03
5.4: 0.45 0.01 0.00 0.03 0.03
5.6: 0.56 0.01 0.01 0.04 0.04
5.8: 0.53 0.01 0.00 0.04 0.04
6.0: 0.57 0.01 0.00 0.04 0.04
6.2: 0.62 0.01 0.01 0.05 0.05
6.4: 0.59 0.01 0.01 0.05 0.05
6.6: 0.66 0.01 0.01 0.05 0.06
6.8: 0.69 0.01 0.01 0.06 0.06
7.0: 0.68 0.01 0.01 0.06 0.06
7.2: 0.72 0.01 0.09 0.06 0.07
7.4: 0.84 0.01 3.28 0.07 0.07
7.6: 0.87 0.01 3.48 0.07 0.08
7.8: 0.80 0.01 0.79 0.07 0.08
8.0: 1.00 0.01 10.81 0.07 0.08
8.2: 1.10 0.01 14.74 0.08 0.08
8.4: 0.83 0.01 2.39 0.08 0.08
8.6: 0.74 0.01 0.52 0.08 0.08
8.8: 0.71 0.01 0.65 0.07 0.08
9.0: 0.63 0.01 0.74 0.06 0.07
9.2: 0.65 0.01 0.63 0.06 0.08
9.4: 0.58 0.01 0.44 0.05 0.07

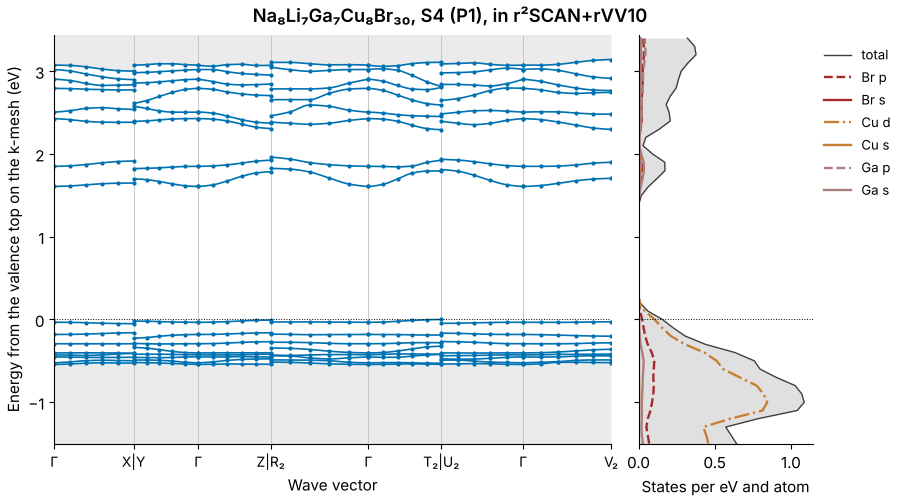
Bands and density of states of S4, in its cell of 60 atoms. The gap is 1.61 eV and indirect. The valence top lies at k = (0.00, 0.50, 0.50) in the calculated cell's axes with most weight on Cu d, and the conduction bottom at Γ with most on Ga s. Dots are calculated levels and lines join them in order of energy; only 16 bands round the valence top were kept, and any others lie in the grey areas.

S44, an ordered state, has 60 atoms in the cell that was calculated.
Its relaxation, from the learned potential's structure, with the volume in Å³/atom, the pressure in GPa, the largest force in eV/Å and the energy in meV/atom above the last step's:
25.039 -0.33 0.297 +2.84
24.542 +0.06 0.292 +2.60
24.595 +0.04 0.170 +1.28
24.710 +0.05 0.054 +0.56
24.740 +0.01 0.100 +0.35
24.769 +0.03 0.075 +0.25
24.777 -0.04 0.101 +0.18
24.700 +0.02 0.146 +0.15
24.710 +0.03 0.076 +0.05
24.754 -0.08 0.043 +0.03
24.690 +0.16 0.022 +0.02
24.755 +0.09 0.035 +0.01
24.810 +0.05 0.024 0.00
Relaxed:
P1; a 10.625, b 13.109, c 13.236, α 114.2, β 112.2, γ 95.4
Na 0.499 0.009 0.553
Na 0.166 0.691 0.849
Na 0.641 0.749 0.607
Na 0.864 0.799 0.966
Na 0.763 0.471 0.633
Na 0.901 0.210 0.726
Na 0.039 0.965 0.830
Na 0.445 0.576 0.735
Li 0.436 0.175 0.983
Li 0.166 0.774 0.303
Li 0.319 0.846 0.677
Li 0.968 0.529 0.961
Li 0.260 0.560 0.432
Li 0.975 0.664 0.478
Li 0.869 0.381 0.152
Ga 0.400 0.032 0.236
Ga 0.302 0.408 0.886
Ga 0.002 0.130 0.254
Ga 0.675 0.179 0.271
Ga 0.691 0.661 0.207
Ga 0.333 0.254 0.415
Ga 0.576 0.323 0.799
Cu 0.654 0.027 0.858
Cu 0.376 0.704 0.144
Cu 0.021 0.241 0.452
Cu 0.531 0.462 0.223
Cu 0.075 0.991 0.501
Cu 0.130 0.329 0.064
Cu 0.555 0.883 0.034
Cu 0.660 0.006 0.281
Br 0.905 0.725 0.749
Br 0.135 0.738 0.087
Br 0.367 0.768 0.481
Br 0.866 0.368 0.426
Br 0.034 0.448 0.783
Br 0.319 0.523 0.153
Br 0.744 0.154 0.087
Br 0.912 0.104 0.499
Br 0.178 0.199 0.903
Br 0.583 0.825 0.827
Br 0.791 0.898 0.168
Br 0.067 0.883 0.604
Br 0.486 0.499 0.519
Br 0.723 0.557 0.870
Br 0.974 0.614 0.270
Br 0.473 0.271 0.219
Br 0.617 0.230 0.567
Br 0.880 0.336 0.949
Br 0.347 0.946 0.971
Br 0.552 0.874 0.331
Br 0.767 0.003 0.725
Br 0.189 0.627 0.614
Br 0.432 0.665 0.970
Br 0.712 0.626 0.411
Br 0.120 0.355 0.250
Br 0.266 0.334 0.612
Br 0.607 0.392 0.061
Br 0.054 0.027 0.075
Br 0.210 0.993 0.397
Br 0.437 0.075 0.770
Na has 6 Br at 2.76–3.19 Å; Li has 4 or 5 Br at 2.50–2.98 Å; Ga has 2 to 6 Br at 2.49–3.58 Å (uncounted ones from 3.09); Cu has 3 or 4 Br at 2.33–2.76 Å; Ga–Cu contacts of 2.31–2.35 Å.
By those neighbours, the Na polyhedra share corners and edges with one another and form sheets; the Li polyhedra share corners and edges with one another and form chains; the Ga polyhedra share corners and edges with one another and form chains; the Cu polyhedra share corners with one another and form isolated groups. All the bonds between cations and anions together form a three-dimensional network.

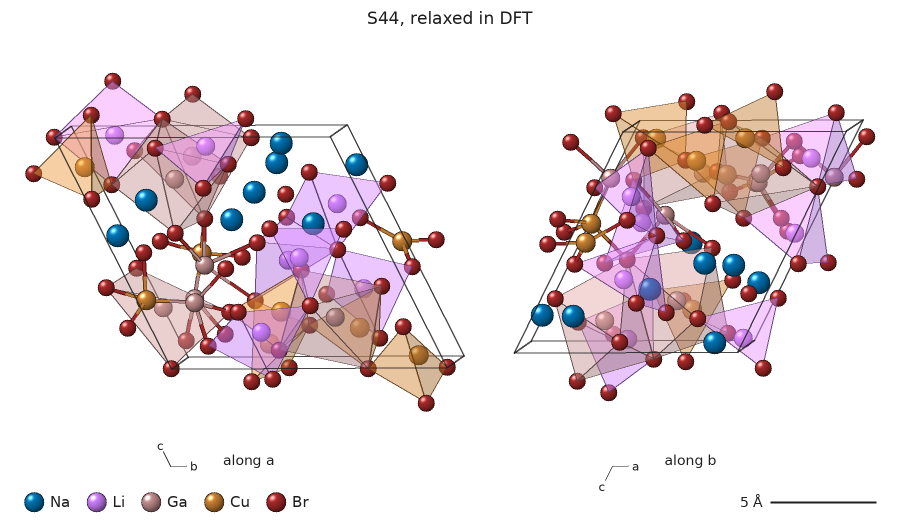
S44, relaxed in DFT, seen along a (left) and along b (right), with its conventional cell outlined. Polyhedra are drawn round Li, Ga and Cu where four to nine neighbours enclose it, and the bonds of Na are left out.

Volume 24.81 Å³/atom. Energy +13.6 meV/atom above DFT's lowest, where the learned potential had +2.2 above its own lowest of these.
On the final k-mesh, 3×2×2, the largest force is 0.038 eV/Å.
The gap is 1.93 eV, and the smallest direct one 1.95 eV.
The valence top lies at k = (0.000, 0.000, 0.000) in the calculated cell's axes, and is 76% Cu d and 19% Br p. Its inverse masses along x, y and z are 0.22, 0.04 and 0.16 per electron mass.
The conduction bottom lies at k = (0.000, 0.500, 0.500) in the calculated cell's axes, and is 25% Br p, 21% Ga s, 19% Ga p, 16% Cu d and 7% Cu s. Its inverse masses along x, y and z are 0.42, 0.33 and 0.32 per electron mass.
The relaxation and the bands in r²SCAN+rVV10 took 20335 s on 60 CPU cores (AMD EPYC), not counting earlier runs of it.
In our DFT code, on that code's own k-mesh, r²SCAN without rVV10 gives a gap of 1.95 eV and the hybrid with 22.9% exact exchange 3.66 eV. That share is 1/ε∞, with ε∞ = 4.36 from r²SCAN's linear response for S4, since this one's own ε∞ wasn't calculated. Adding the shift gives 3.64 eV.
The density of states per eV and atom, smeared by 0.1 eV, against the energy in eV from the valence top. An orbital's share counts only what lies in the atoms' spheres. Energies with no states are left out. Columns: total, Cu d, Ga s, Br p, Br d.
-7.4: 0.01 0.00 0.00 0.00 0.00
-7.2: 0.13 0.00 0.04 0.02 0.00
-7.0: 0.03 0.00 0.01 0.01 0.00
-6.8: 0.03 0.00 0.01 0.01 0.00
-6.6: 0.13 0.00 0.04 0.02 0.00
-6.4: 0.01 0.00 0.00 0.00 0.00
-6.2: 0.09 0.00 0.02 0.02 0.00
-6.0: 0.28 0.00 0.07 0.06 0.00
-5.8: 0.20 0.00 0.05 0.05 0.00
-5.6: 0.16 0.00 0.03 0.04 0.00
-5.4: 0.21 0.00 0.02 0.07 0.00
-5.2: 0.21 0.01 0.01 0.08 0.00
-5.0: 0.45 0.01 0.01 0.18 0.00
-4.8: 0.49 0.01 0.01 0.21 0.00
-4.6: 0.43 0.01 0.00 0.19 0.00
-4.4: 0.79 0.03 0.00 0.36 0.00
-4.2: 0.99 0.05 0.00 0.45 0.00
-4.0: 1.03 0.06 0.00 0.48 0.00
-3.8: 1.03 0.08 0.01 0.49 0.00
-3.6: 1.14 0.09 0.01 0.55 0.00
-3.4: 1.17 0.10 0.01 0.58 0.00
-3.2: 1.13 0.08 0.01 0.58 0.00
-3.0: 1.24 0.09 0.01 0.65 0.00
-2.8: 1.29 0.08 0.01 0.69 0.00
-2.6: 1.22 0.08 0.01 0.66 0.00
-2.4: 1.10 0.08 0.01 0.61 0.00
-2.2: 0.50 0.06 0.01 0.26 0.00
-2.0: 0.27 0.16 0.01 0.05 0.00
-1.8: 0.33 0.16 0.03 0.07 0.00
-1.6: 0.40 0.19 0.04 0.08 0.00
-1.4: 0.54 0.30 0.06 0.09 0.00
-1.2: 0.43 0.30 0.03 0.04 0.00
-1.0: 0.89 0.72 0.02 0.06 0.00
-0.8: 1.33 1.06 0.03 0.10 0.00
-0.6: 1.26 0.98 0.02 0.11 0.00
-0.4: 0.80 0.59 0.02 0.09 0.00
-0.2: 0.76 0.54 0.01 0.10 0.00
0.0: 0.35 0.24 0.01 0.05 0.00
0.2: 0.02 0.01 0.00 0.00 0.00
1.8: 0.02 0.00 0.00 0.00 0.00
2.0: 0.15 0.01 0.02 0.02 0.00
2.2: 0.14 0.01 0.01 0.01 0.00
2.4: 0.09 0.00 0.01 0.01 0.00
2.6: 0.23 0.01 0.01 0.02 0.00
2.8: 0.26 0.01 0.01 0.03 0.01
3.0: 0.27 0.01 0.01 0.03 0.01
3.2: 0.27 0.01 0.01 0.03 0.01
3.4: 0.31 0.01 0.01 0.03 0.01
3.6: 0.37 0.01 0.01 0.03 0.01
3.8: 0.36 0.01 0.01 0.03 0.01
4.0: 0.32 0.00 0.00 0.03 0.01
4.2: 0.29 0.00 0.00 0.03 0.01
4.4: 0.29 0.00 0.00 0.03 0.01
4.6: 0.31 0.00 0.00 0.03 0.01
4.8: 0.32 0.00 0.00 0.03 0.01
5.0: 0.45 0.01 0.00 0.04 0.02
5.2: 0.44 0.01 0.00 0.04 0.02
5.4: 0.51 0.01 0.00 0.04 0.03
5.6: 0.50 0.01 0.00 0.04 0.03
5.8: 0.56 0.01 0.00 0.04 0.04
6.0: 0.58 0.01 0.00 0.05 0.04
6.2: 0.62 0.01 0.01 0.05 0.04
6.4: 0.64 0.01 0.01 0.05 0.05
6.6: 0.64 0.01 0.01 0.05 0.05
6.8: 0.64 0.01 0.01 0.05 0.05

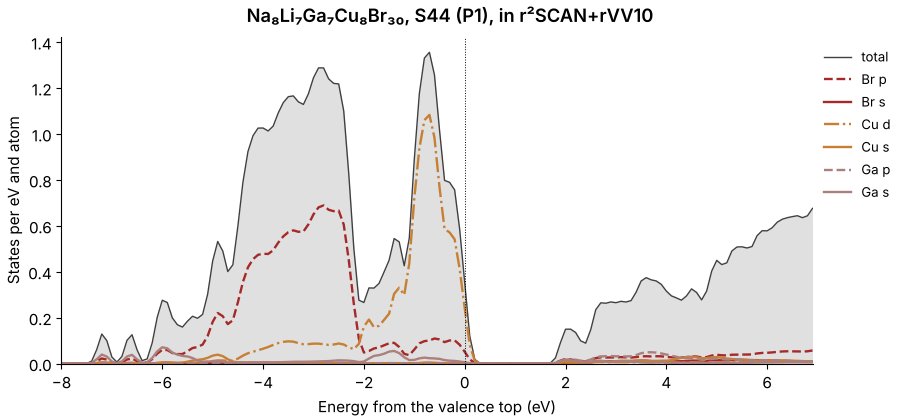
Density of states of S44, smeared by 0.1 eV. The gap on the k-mesh is 1.93 eV. The valence top has most weight on Cu d, and the conduction bottom on Br p. No bands along a path were calculated for this cell of 60 atoms.

S8, an ordered state, has 60 atoms in the cell that was calculated.
Its relaxation, from the learned potential's structure, with the volume in Å³/atom, the pressure in GPa, the largest force in eV/Å and the energy in meV/atom above the last step's:
24.680 -0.31 0.331 +2.36
24.190 +0.08 0.336 +2.23
24.320 +0.11 0.074 +0.75
24.479 -0.08 0.065 +0.58
24.502 -0.15 0.118 +0.40
24.519 -0.17 0.176 +0.30
24.557 -0.20 0.168 +0.46
24.457 -0.12 0.140 +0.28
24.425 -0.10 0.082 +0.08
24.414 -0.07 0.085 +0.03
24.406 +0.15 0.053 -0.01
24.568 -0.17 0.164 +0.41
24.468 -0.07 0.023 0.00
Relaxed:
P1; a 10.659, b 12.459, c 13.202, α 111.3, β 97.0, γ 110.4
Na 0.457 0.458 0.966
Na 0.357 0.422 0.270
Na 0.794 0.368 0.891
Na 0.556 0.006 0.847
Na 0.116 0.044 0.203
Na 0.213 0.343 0.536
Na 0.038 0.980 0.537
Na 0.958 0.217 0.052
Li 0.815 0.158 0.303
Li 0.872 0.647 0.181
Li 0.629 0.304 0.153
Li 0.401 0.939 0.126
Li 0.186 0.571 0.105
Li 0.476 0.216 0.390
Li 0.057 0.507 0.343
Ga 0.719 0.868 0.006
Ga 0.242 0.109 0.917
Ga 0.907 0.484 0.599
Ga 0.647 0.043 0.572
Ga 0.050 0.700 0.891
Ga 0.762 0.647 0.450
Ga 0.665 0.562 0.754
Cu 0.621 0.850 0.275
Cu 0.386 0.762 0.537
Cu 0.669 0.631 0.604
Cu 0.483 0.738 0.931
Cu 0.005 0.265 0.740
Cu 0.887 0.670 0.731
Cu 0.370 0.172 0.630
Cu 0.167 0.781 0.602
Br 0.077 0.282 0.293
Br 0.839 0.922 0.216
Br 0.630 0.532 0.228
Br 0.165 0.581 0.571
Br 0.927 0.254 0.554
Br 0.737 0.863 0.449
Br 0.326 0.835 0.901
Br 0.083 0.494 0.876
Br 0.838 0.143 0.809
Br 0.385 0.166 0.177
Br 0.134 0.794 0.115
Br 0.936 0.456 0.128
Br 0.466 0.431 0.478
Br 0.239 0.098 0.434
Br 0.001 0.727 0.396
Br 0.579 0.792 0.672
Br 0.422 0.530 0.776
Br 0.206 0.208 0.740
Br 0.696 0.104 0.091
Br 0.441 0.700 0.101
Br 0.227 0.351 0.043
Br 0.791 0.381 0.374
Br 0.564 0.039 0.333
Br 0.308 0.649 0.338
Br 0.013 0.852 0.699
Br 0.610 0.318 0.674
Br 0.367 0.972 0.641
Br 0.954 0.967 0.977
Br 0.747 0.595 0.968
Br 0.536 0.249 0.941
Na has 5 to 7 Br at 2.80–3.36 Å; Li has 4 to 6 Br at 2.54–3.07 Å; Ga has 3 to 6 Br at 2.52–3.32 Å (uncounted ones from 3.23); Cu has 1 to 4 Br at 2.36–2.77 Å (uncounted ones from 2.85); Cu–Cu contacts of 2.47 Å; Ga–Cu contacts of 2.31–2.41 Å.
By those neighbours, the Na polyhedra share corners and edges with one another and form sheets; the Li polyhedra share corners and edges with one another and form chains; the Ga polyhedra share corners with one another and form isolated groups; the Cu polyhedra share corners with one another and form isolated groups. All the bonds between cations and anions together form a three-dimensional network.

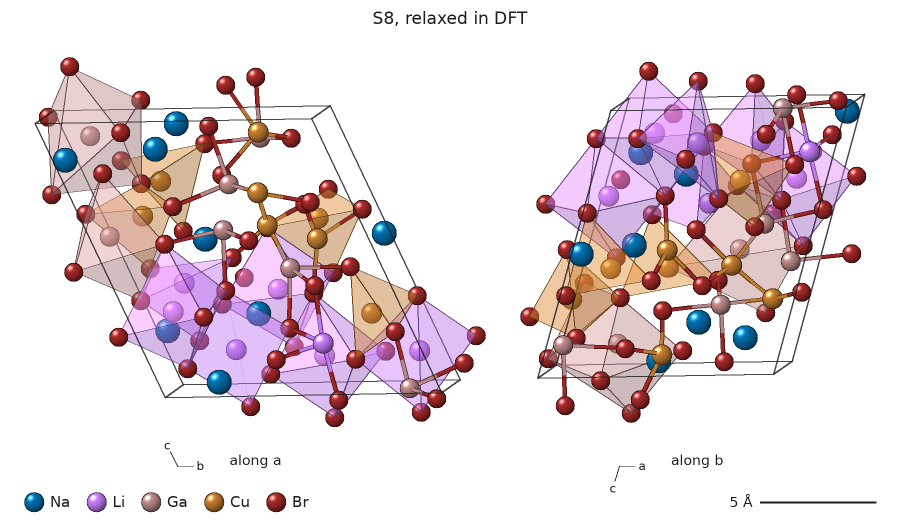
S8, relaxed in DFT, seen along a (left) and along b (right), with its conventional cell outlined. Polyhedra are drawn round Li, Ga and Cu where four to nine neighbours enclose it, and the bonds of Na are left out.

Volume 24.47 Å³/atom. Energy +1.0 meV/atom above DFT's lowest, where the learned potential had +0.7 above its own lowest of these.
On the final k-mesh, 3×2×2, the largest force is 0.028 eV/Å.
The gap is 1.87 eV, and the smallest direct one 1.87 eV.
The valence top lies at k = (0.000, 0.500, 0.000) in the calculated cell's axes, and is 77% Cu d and 17% Br p. Its inverse masses along x, y and z are 0.04, 0.09 and 0.03 per electron mass.
The conduction bottom lies at k = (0.000, 0.000, 0.000) in the calculated cell's axes, and is 36% Ga s, 22% Br p, 11% Cu s, 9% Ga p and 8% Cu d. Its inverse masses along x, y and z are 0.16, 0.38 and 0.67 per electron mass.
The relaxation and the bands in r²SCAN+rVV10 took 26601 s on 16 CPU cores (AMD EPYC).
In our DFT code, on that code's own k-mesh, r²SCAN without rVV10 gives a gap of 1.89 eV and the hybrid with 22.9% exact exchange 3.58 eV. That share is 1/ε∞, with ε∞ = 4.36 from r²SCAN's linear response for S4, since this one's own ε∞ wasn't calculated. Adding the shift gives 3.56 eV.
The density of states per eV and atom, smeared by 0.1 eV, against the energy in eV from the valence top. An orbital's share counts only what lies in the atoms' spheres. Energies with no states are left out. Columns: total, Cu d, Ga s, Ga p, Br p, Br d.
-7.4: 0.05 0.00 0.01 0.00 0.01 0.00
-7.2: 0.11 0.00 0.03 0.00 0.02 0.00
-6.8: 0.01 0.00 0.00 0.00 0.00 0.00
-6.6: 0.25 0.00 0.07 0.00 0.05 0.00
-6.4: 0.25 0.00 0.07 0.00 0.05 0.00
-6.2: 0.14 0.00 0.04 0.00 0.03 0.00
-6.0: 0.04 0.00 0.01 0.00 0.01 0.00
-5.8: 0.18 0.00 0.04 0.00 0.05 0.00
-5.6: 0.27 0.00 0.04 0.00 0.08 0.00
-5.4: 0.07 0.00 0.01 0.00 0.03 0.00
-5.2: 0.26 0.01 0.00 0.00 0.10 0.00
-5.0: 0.39 0.01 0.00 0.00 0.16 0.00
-4.8: 0.30 0.01 0.00 0.00 0.13 0.00
-4.6: 0.61 0.02 0.00 0.01 0.27 0.00
-4.4: 0.94 0.04 0.00 0.01 0.42 0.00
-4.2: 1.01 0.05 0.00 0.01 0.46 0.00
-4.0: 0.99 0.06 0.00 0.01 0.46 0.00
-3.8: 1.00 0.08 0.01 0.01 0.47 0.00
-3.6: 1.04 0.10 0.01 0.01 0.50 0.00
-3.4: 1.06 0.10 0.01 0.01 0.51 0.00
-3.2: 1.17 0.11 0.01 0.01 0.58 0.00
-3.0: 1.20 0.12 0.01 0.01 0.60 0.00
-2.8: 1.28 0.15 0.01 0.01 0.65 0.00
-2.6: 1.33 0.14 0.01 0.00 0.70 0.00
-2.4: 1.22 0.16 0.01 0.00 0.63 0.00
-2.2: 0.81 0.21 0.01 0.00 0.35 0.00
-2.0: 0.29 0.13 0.01 0.00 0.08 0.00
-1.8: 0.16 0.09 0.01 0.00 0.03 0.00
-1.6: 0.58 0.33 0.05 0.00 0.09 0.00
-1.4: 0.42 0.29 0.02 0.00 0.05 0.00
-1.2: 0.61 0.46 0.02 0.00 0.05 0.00
-1.0: 0.98 0.78 0.02 0.00 0.07 0.00
-0.8: 1.06 0.81 0.02 0.00 0.10 0.00
-0.6: 0.98 0.72 0.03 0.00 0.10 0.00
-0.4: 0.98 0.68 0.03 0.00 0.13 0.00
-0.2: 0.55 0.37 0.02 0.00 0.08 0.00
0.0: 0.23 0.16 0.01 0.00 0.04 0.00
0.2: 0.02 0.01 0.00 0.00 0.00 0.00
1.8: 0.07 0.00 0.02 0.00 0.01 0.00
2.0: 0.11 0.01 0.03 0.01 0.02 0.00
2.2: 0.13 0.01 0.02 0.01 0.02 0.00
2.4: 0.05 0.00 0.01 0.00 0.00 0.00
2.6: 0.15 0.01 0.01 0.02 0.01 0.00
2.8: 0.25 0.01 0.01 0.03 0.03 0.01
3.0: 0.24 0.01 0.01 0.03 0.02 0.01
3.2: 0.32 0.01 0.01 0.04 0.03 0.01
3.4: 0.39 0.01 0.01 0.05 0.04 0.01
3.6: 0.43 0.01 0.01 0.05 0.04 0.01
3.8: 0.32 0.01 0.01 0.04 0.03 0.01
4.0: 0.28 0.01 0.01 0.03 0.03 0.01
4.2: 0.35 0.01 0.01 0.03 0.04 0.01
4.4: 0.25 0.00 0.00 0.02 0.03 0.01
4.6: 0.32 0.01 0.01 0.03 0.03 0.01
4.8: 0.37 0.01 0.01 0.03 0.03 0.02
5.0: 0.40 0.01 0.00 0.02 0.03 0.02
5.2: 0.43 0.01 0.00 0.02 0.03 0.02
5.4: 0.41 0.01 0.00 0.01 0.03 0.02
5.6: 0.45 0.01 0.00 0.01 0.04 0.03
5.8: 0.55 0.01 0.00 0.01 0.04 0.04
6.0: 0.58 0.01 0.00 0.01 0.04 0.04
6.2: 0.60 0.01 0.00 0.01 0.05 0.04
6.4: 0.61 0.01 0.00 0.01 0.05 0.05
6.6: 0.63 0.01 0.01 0.01 0.05 0.05
6.8: 0.70 0.01 0.01 0.01 0.06 0.06

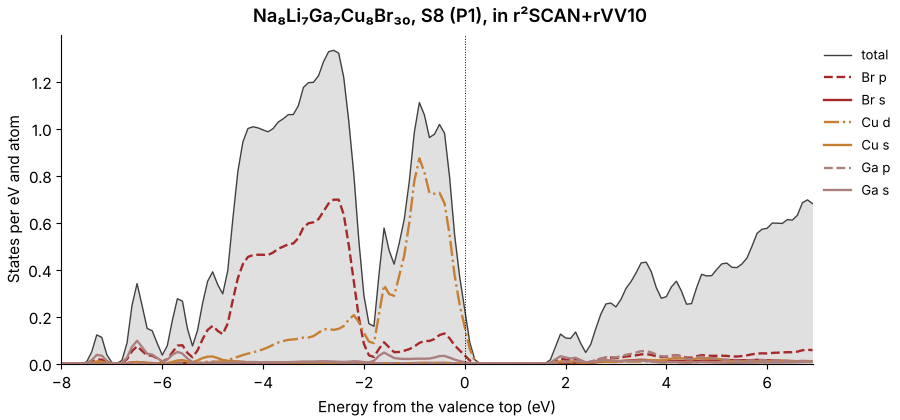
Density of states of S8, smeared by 0.1 eV. The gap on the k-mesh is 1.87 eV. The valence top has most weight on Cu d, and the conduction bottom on Ga s. No bands along a path were calculated for this cell of 60 atoms.

S88, an ordered state of polymorph S26, has 60 atoms in the cell that was calculated.
Relaxed:
P1; a 10.599, b 13.114, c 13.212, α 113.9, β 112.3, γ 95.4
Na 0.500 0.006 0.554
Na 0.167 0.688 0.852
Na 0.645 0.749 0.610
Na 0.866 0.793 0.970
Na 0.767 0.469 0.630
Na 0.900 0.207 0.728
Na 0.040 0.960 0.831
Na 0.440 0.574 0.729
Li 0.441 0.173 0.984
Li 0.167 0.774 0.304
Li 0.316 0.838 0.680
Li 0.967 0.525 0.964
Li 0.294 0.547 0.372
Li 0.986 0.660 0.477
Li 0.868 0.381 0.155
Ga 0.399 0.031 0.236
Ga 0.300 0.401 0.872
Ga 0.997 0.117 0.254
Ga 0.676 0.175 0.271
Ga 0.690 0.659 0.212
Ga 0.334 0.253 0.413
Ga 0.577 0.320 0.798
Cu 0.651 0.022 0.858
Cu 0.382 0.695 0.147
Cu 0.018 0.237 0.452
Cu 0.537 0.460 0.228
Cu 0.076 0.988 0.501
Cu 0.123 0.312 0.062
Cu 0.554 0.877 0.034
Cu 0.657 0.002 0.282
Br 0.905 0.724 0.754
Br 0.139 0.732 0.088
Br 0.367 0.767 0.485
Br 0.867 0.364 0.425
Br 0.034 0.444 0.785
Br 0.321 0.520 0.166
Br 0.741 0.150 0.087
Br 0.912 0.101 0.501
Br 0.179 0.196 0.904
Br 0.585 0.822 0.831
Br 0.791 0.894 0.170
Br 0.064 0.879 0.602
Br 0.488 0.496 0.516
Br 0.719 0.551 0.866
Br 0.974 0.611 0.264
Br 0.473 0.266 0.219
Br 0.617 0.228 0.569
Br 0.878 0.331 0.950
Br 0.348 0.942 0.975
Br 0.552 0.870 0.332
Br 0.768 0.002 0.727
Br 0.188 0.629 0.624
Br 0.433 0.658 0.971
Br 0.720 0.621 0.416
Br 0.116 0.348 0.250
Br 0.265 0.331 0.611
Br 0.605 0.391 0.062
Br 0.052 0.022 0.076
Br 0.210 0.991 0.397
Br 0.434 0.070 0.769
Na has 6 Br at 2.76–3.18 Å; Li has 4 to 6 Br at 2.48–3.04 Å; Ga has 3 to 6 Br at 2.50–3.43 Å (uncounted ones from 3.19); Cu has 3 or 4 Br at 2.33–2.77 Å; Ga–Cu contacts of 2.32–2.34 Å.
By those neighbours, the Na polyhedra share corners and edges with one another and form sheets; the Li polyhedra share corners and edges with one another and form chains; the Ga polyhedra share corners and edges with one another and form chains; the Cu polyhedra share corners with one another and form isolated groups. All the bonds between cations and anions together form a three-dimensional network.
Volume 24.76 Å³/atom. Energy +14.5 meV/atom above DFT's lowest, where the learned potential had +3.1 above its own lowest of these.
On the final k-mesh, 3×2×2, the largest force is 0.034 eV/Å.
The gap is 1.93 eV, and the smallest direct one 1.96 eV.
The valence top lies at k = (0.000, 0.000, 0.000) in the calculated cell's axes, and is 76% Cu d and 18% Br p. Its inverse masses along x, y and z are 0.12, 0.06 and 0.16 per electron mass.
The conduction bottom lies at k = (0.000, 0.500, 0.500) in the calculated cell's axes, and is 24% Br p, 21% Ga s, 19% Ga p, 15% Cu d and 7% Cu s. Its inverse masses along x, y and z are 0.42, 0.30 and 0.33 per electron mass.
The relaxation and the bands in r²SCAN+rVV10 took 26590 s on 16 CPU cores (AMD EPYC).
In our DFT code, on that code's own k-mesh, r²SCAN without rVV10 gives a gap of 1.96 eV and the hybrid with 22.9% exact exchange 3.66 eV. That share is 1/ε∞, with ε∞ = 4.36 from r²SCAN's linear response for S4, since this one's own ε∞ wasn't calculated. Adding the shift gives 3.64 eV.
